# The electronic structure of CeCr2AgO8, state by state (part 2 of 2)

The nominal charges in CeCr2AgO8 are Ce +3, Cr +6, Ag +1 and O -2. A search with a learned interatomic potential found its low states, of which a few were chosen to stand for the rest. The states were relaxed in DFT (VASP 6.6.1, r²SCAN+rVV10, PAW, a cutoff of 600 eV, no spin-orbit coupling and no U), keeping their symmetry. They were picked by the potential's energies, as the lowest states of the close polymorphs and of some unlike ones, with samples of the orderings, so some low states are left out. The relaxations used a coarser k-mesh than the final energies and bands. Spins started parallel, so other magnetic orders weren't tried here. A structure is given by its space group, its conventional cell in Å and degrees, and one atom of each site, with its Wyckoff position and fractional coordinates. Wave vectors and meshes refer to the primitive cell that was calculated, which isn't always the one printed. An atom's neighbours are those within 1.2 times the distance of its nearest, with each distance scaled by the two atoms' covalent radii, and any within the sum of those radii.

F2-3, an ordering of polymorph F2, has 48 atoms in the cell that was calculated.
Its relaxation, from the learned potential's structure, with the volume in Å³/atom, the pressure in GPa, the largest force in eV/Å and the energy in meV/atom above the last step's:
13.291 -2.23 0.276 +2.86
13.027 -1.05 0.276 +1.58
12.900 +0.19 0.168 +0.36
12.997 -0.08 0.172 +0.10
13.001 -0.10 0.116 -0.12
12.981 -0.16 0.200 +0.50
12.985 -0.18 0.139 -0.08
12.981 -0.12 0.096 0.00
The relaxation didn't finish. Its last structure:
P1; a 8.183, b 9.767, c 9.769, α 95.0, β 113.8, γ 113.8
Ce 0.739 0.498 0.839
Ce 0.239 0.590 0.749
Ce 0.775 0.916 0.746
Ce 0.275 0.496 0.167
Cr 0.807 0.682 0.514
Cr 0.215 0.826 0.997
Cr 0.715 0.747 0.076
Cr 0.287 0.741 0.414
Cr 0.788 0.164 0.992
Cr 0.191 0.327 0.498
Cr 0.691 0.247 0.576
Cr 0.307 0.263 0.932
Ag 0.227 0.085 0.255
Ag 0.763 0.396 0.263
Ag 0.264 0.012 0.647
Ag 0.727 0.003 0.336
O 0.235 0.884 0.403
O 0.800 0.619 0.095
O 0.888 0.918 0.199
O 0.097 0.568 0.296
O 0.509 0.686 0.094
O 0.454 0.760 0.354
O 0.301 0.847 0.871
O 0.723 0.645 0.643
O 0.862 0.866 0.529
O 0.132 0.636 0.990
O 0.014 0.668 0.562
O 0.008 0.843 0.936
O 0.633 0.564 0.336
O 0.387 0.947 0.168
O 0.631 0.741 0.886
O 0.397 0.741 0.602
O 0.225 0.394 0.896
O 0.747 0.102 0.598
O 0.888 0.427 0.694
O 0.131 0.086 0.815
O 0.530 0.240 0.641
O 0.513 0.310 0.917
O 0.248 0.348 0.354
O 0.733 0.153 0.134
O 0.898 0.352 0.991
O 0.094 0.145 0.495
O 0.955 0.104 0.013
O 0.030 0.391 0.490
O 0.598 0.046 0.818
O 0.388 0.445 0.678
O 0.594 0.244 0.395
O 0.362 0.278 0.116
Ce has 8 or 9 O at 2.42–2.88 Å (uncounted ones from 2.91); Cr has 4 O at 1.61–1.69 Å; Ag has 7 O at 2.37–2.84 Å.
By those neighbours, the Ce polyhedra share corners and edges with one another and form chains; no two Cr share an anion; the Ag polyhedra share corners and edges with one another and form chains. All the bonds between cations and anions together form a three-dimensional network.

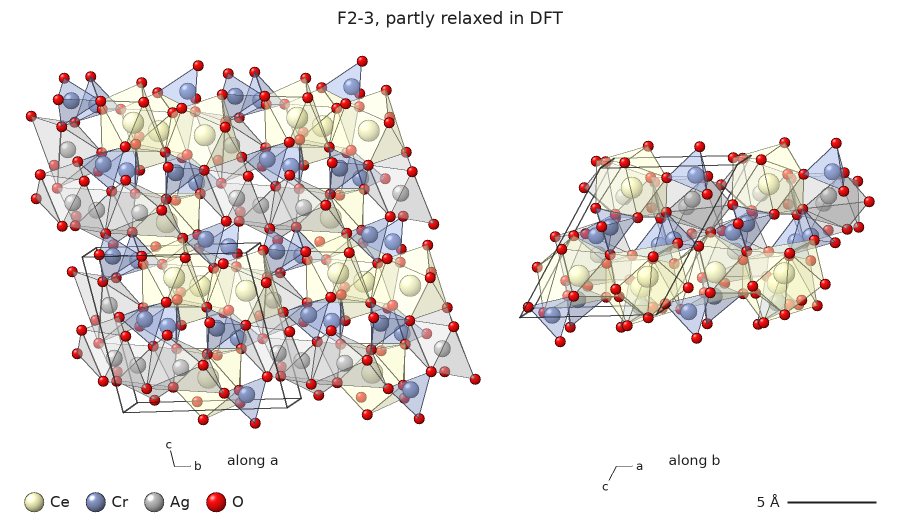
F2-3, partly relaxed in DFT, seen along a (left) and along b (right), with its conventional cell outlined. Polyhedra are drawn round Ce, Cr and Ag.

Volume 13.00 Å³/atom. Energy +6.1 meV/atom above DFT's lowest, where the learned potential had +3.7 above its own lowest of these.
On the final k-mesh, 2×2×2, the largest force is 0.103 eV/Å.
The gap is 0.32 eV, and the smallest direct one 0.32 eV.
The valence top lies at k = (0.500, 0.000, 0.000) in the calculated cell's axes in the down spin, and is 86% Ce f, 10% Cr d and 3% O p. Its inverse masses along x, y and z are 0.05, 0.07 and 0.04 per electron mass.
The conduction bottom lies at k = (0.000, 0.500, 0.500) in the calculated cell's axes in the up spin, and is 65% Cr d, 18% O p and 12% Ce f. Its inverse masses along x, y and z are 0.29, 0.14 and 0.16 per electron mass.
The net moment's size is 2.01 μB for the 48 atoms, with Cr -0.10 to 0.17 and Ce -0.76 to 0.76 in the atoms' spheres.
The relaxation and the bands in r²SCAN+rVV10 took 15802 s on 60 CPU cores (AMD EPYC).
The density of states per eV and atom, smeared by 0.1 eV, against the energy in eV from the valence top. An orbital's share counts only what lies in the atoms' spheres. Energies with no states are left out. Columns: total, O p, Cr d, Ag d, Ce f, up, down.
-7.2: 0.12 0.06 0.03 0.00 0.00 0.06 0.05
-7.0: 0.64 0.30 0.16 0.00 0.00 0.33 0.31
-6.8: 1.06 0.51 0.26 0.01 0.00 0.54 0.52
-6.6: 1.25 0.60 0.30 0.01 0.00 0.62 0.62
-6.4: 1.18 0.57 0.30 0.02 0.00 0.59 0.59
-6.2: 1.24 0.60 0.33 0.02 0.00 0.63 0.61
-6.0: 1.25 0.61 0.33 0.02 0.00 0.62 0.63
-5.8: 1.09 0.53 0.29 0.02 0.00 0.54 0.55
-5.6: 0.67 0.34 0.15 0.01 0.00 0.32 0.35
-5.4: 0.64 0.35 0.07 0.02 0.00 0.32 0.32
-5.2: 0.77 0.44 0.05 0.03 0.00 0.38 0.39
-5.0: 0.80 0.47 0.05 0.03 0.00 0.40 0.40
-4.8: 0.83 0.49 0.04 0.04 0.00 0.41 0.41
-4.6: 0.90 0.54 0.04 0.05 0.01 0.45 0.45
-4.4: 0.83 0.50 0.03 0.04 0.01 0.41 0.42
-4.2: 0.79 0.48 0.03 0.04 0.01 0.39 0.39
-4.0: 0.80 0.49 0.03 0.05 0.01 0.40 0.40
-3.8: 0.83 0.52 0.02 0.07 0.01 0.41 0.42
-3.6: 0.93 0.58 0.02 0.09 0.01 0.47 0.47
-3.4: 0.93 0.59 0.02 0.09 0.01 0.47 0.47
-3.2: 0.92 0.58 0.01 0.11 0.01 0.46 0.46
-3.0: 0.85 0.54 0.01 0.10 0.00 0.43 0.42
-2.8: 0.55 0.36 0.01 0.06 0.00 0.28 0.27
-2.6: 0.48 0.13 0.01 0.27 0.00 0.24 0.24
-2.4: 1.03 0.17 0.02 0.71 0.00 0.52 0.52
-2.2: 0.85 0.17 0.02 0.56 0.00 0.43 0.43
-2.0: 0.67 0.15 0.02 0.42 0.00 0.34 0.34
-1.8: 0.64 0.16 0.02 0.38 0.00 0.32 0.32
-1.6: 0.50 0.13 0.02 0.29 0.00 0.25 0.25
-1.4: 0.09 0.02 0.01 0.05 0.00 0.05 0.05
-0.2: 0.11 0.00 0.01 0.00 0.08 0.09 0.01
0.0: 0.29 0.01 0.03 0.00 0.23 0.21 0.08
0.2: 0.09 0.01 0.04 0.00 0.02 0.07 0.02
0.4: 0.62 0.12 0.35 0.00 0.06 0.40 0.22
0.6: 1.06 0.22 0.59 0.01 0.09 0.56 0.50
0.8: 1.16 0.26 0.61 0.01 0.14 0.55 0.61
1.0: 0.94 0.13 0.27 0.01 0.46 0.56 0.38
1.2: 0.64 0.05 0.08 0.00 0.47 0.44 0.21
1.4: 0.20 0.01 0.02 0.00 0.15 0.11 0.09
1.6: 1.25 0.05 0.11 0.00 1.01 0.59 0.66
1.8: 1.98 0.07 0.13 0.00 1.66 0.79 1.19
2.0: 0.74 0.07 0.15 0.00 0.44 0.31 0.43
2.2: 0.81 0.15 0.33 0.00 0.16 0.42 0.40
2.4: 1.06 0.23 0.47 0.00 0.14 0.52 0.54
2.6: 1.21 0.29 0.53 0.01 0.15 0.59 0.62
2.8: 1.19 0.30 0.50 0.01 0.18 0.55 0.64
3.0: 0.76 0.20 0.32 0.00 0.10 0.33 0.43
3.2: 0.06 0.02 0.03 0.00 0.01 0.02 0.04
3.4: 0.01 0.00 0.00 0.00 0.00 0.00 0.00
3.6: 0.02 0.00 0.00 0.00 0.00 0.01 0.01
4.0: 0.02 0.00 0.00 0.00 0.00 0.01 0.01
4.2: 0.04 0.01 0.00 0.00 0.00 0.02 0.02
4.4: 0.09 0.02 0.00 0.00 0.00 0.05 0.05
4.6: 0.18 0.03 0.01 0.00 0.00 0.10 0.08

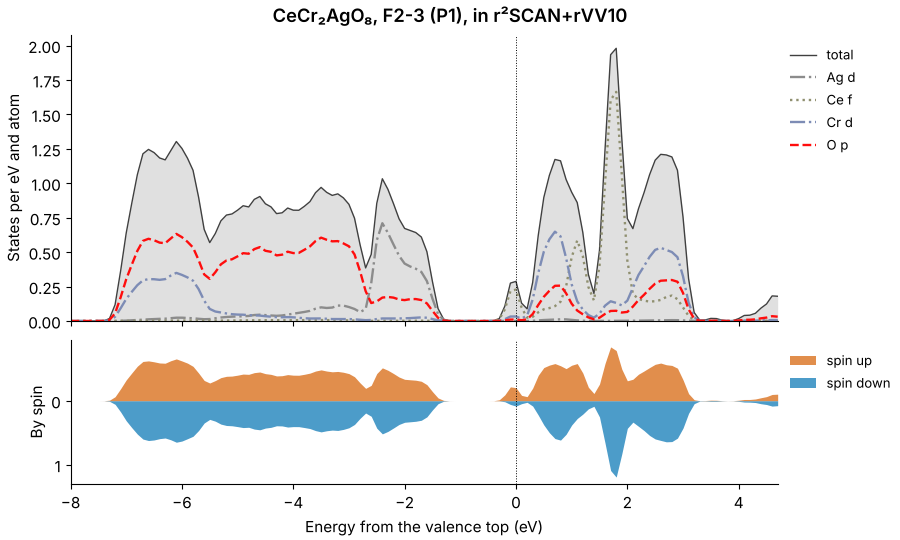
Density of states of F2-3, smeared by 0.1 eV. The gap on the k-mesh is 0.32 eV. The valence top has most weight on Ce f, and the conduction bottom on Cr d. No bands along a path were calculated for this cell of 48 atoms.

F2-5, an ordering of polymorph F2, has 24 atoms in the cell that was calculated.
Its relaxation, from the learned potential's structure, with the volume in Å³/atom, the pressure in GPa, the largest force in eV/Å and the energy in meV/atom above the last step's:
13.125 -2.04 0.349 +2.44
12.864 -0.56 0.362 +1.46
12.841 -0.22 0.333 +1.32
12.925 +0.18 0.203 +0.84
12.924 +0.03 0.123 +0.46
12.864 -0.33 0.157 +0.66
12.878 -0.10 0.077 +0.09
12.960 -0.04 0.405 +3.00
12.905 +0.06 0.115 +0.19
12.876 +0.09 0.099 0.00
The relaxation didn't finish. Its last structure:
P-1; a 6.575, b 6.734, c 7.223, α 87.5, β 86.4, γ 75.6
Ce 2i 0.118 0.234 0.825
Cr 2i 0.377 0.794 0.168
Cr 2i 0.113 0.699 0.671
Ag 2i 0.397 0.264 0.347
O 2i 0.059 0.219 0.488
O 2i 0.237 0.873 0.715
O 2i 0.278 0.483 0.613
O 2i 0.426 0.279 0.987
O 2i 0.479 0.893 0.332
O 2i 0.175 0.966 0.084
O 2i 0.265 0.609 0.241
O 2i 0.998 0.626 0.865
Ce has 10 O at 2.47–2.76 Å; Cr has 4 O at 1.63–1.66 Å; Ag has 7 O at 2.37–2.60 Å.
By those neighbours, the Ce polyhedra share edges with one another and form chains; no two Cr share an anion; the Ag polyhedra share edges with one another and form isolated groups. All the bonds between cations and anions together form a three-dimensional network.

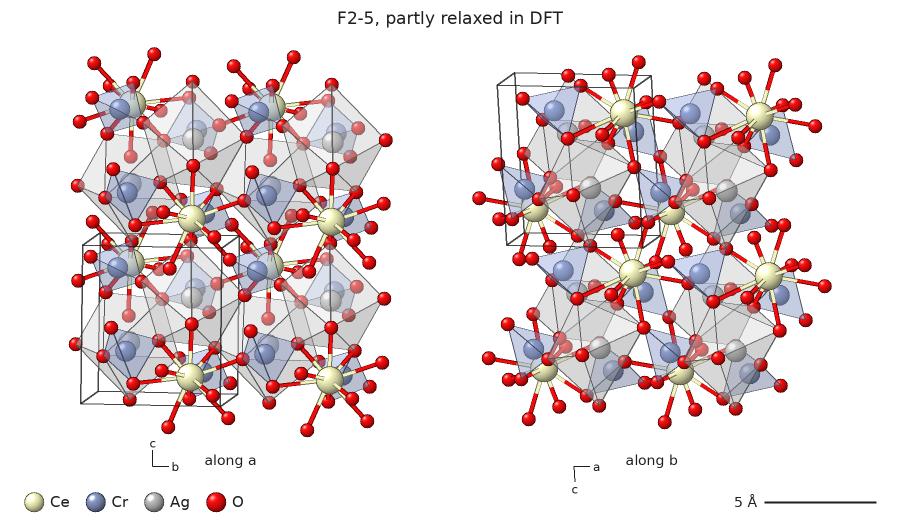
F2-5, partly relaxed in DFT, seen along a (left) and along b (right), with its conventional cell outlined. Polyhedra are drawn round Cr and Ag.

Volume 12.88 Å³/atom. Energy +4.8 meV/atom above DFT's lowest, where the learned potential had +4.2 above its own lowest of these.
On the final k-mesh, 4×4×3, the largest force is 0.044 eV/Å.
The gap is 0.19 eV, and the smallest direct one 0.21 eV.
The valence top lies at V in the up spin, and is 94% Ce f and 4% Cr d. Its inverse masses along x, y and z are 0.13, -0.01 and 0.16 per electron mass.
The conduction bottom lies at Γ in the up spin, and is 75% Cr d and 19% O p. Its inverse masses along x, y and z are 0.58, -0.01 and 0.28 per electron mass.
The net moment's size is 2.00 μB for the 24 atoms, with Cr 0.07 to 0.09 and Ce 0.80 in the atoms' spheres.
The relaxation and the bands in r²SCAN+rVV10 took 3675 s on 60 CPU cores (AMD EPYC).
The bands nearest the valence top, in eV from it, for the up spin:
Γ: -2.17 -2.07 -2.01 -1.85 -1.66 -1.61 -0.06 -0.03 0.20 0.32 0.45 0.51 0.54 0.73 0.75 0.75
X: -2.34 -2.04 -2.00 -1.88 -1.71 -1.59 -0.06 -0.02 0.31 0.33 0.47 0.50 0.60 0.69 0.71 0.71
Y: -2.26 -2.05 -2.00 -1.95 -1.80 -1.71 -0.06 -0.02 0.24 0.35 0.45 0.53 0.58 0.63 0.76 0.84
Z: -2.21 -2.11 -1.93 -1.83 -1.58 -1.53 -0.09 -0.08 0.36 0.44 0.51 0.56 0.67 0.68 0.78 0.82
R: -2.12 -2.09 -2.02 -1.93 -1.67 -1.64 -0.05 -0.04 0.33 0.45 0.52 0.57 0.67 0.71 0.73 0.75
T: -2.10 -2.07 -2.01 -1.99 -1.70 -1.65 -0.06 -0.02 0.30 0.48 0.48 0.64 0.66 0.69 0.71 0.83
U: -2.23 -1.99 -1.96 -1.88 -1.56 -1.53 -0.08 -0.06 0.37 0.42 0.54 0.60 0.63 0.64 0.72 0.83
V: -2.21 -2.09 -2.05 -1.95 -1.79 -1.75 -0.05 0.01 0.27 0.46 0.48 0.50 0.54 0.67 0.69 0.70
0.5 of the way from Γ to X: -2.26 -2.06 -2.01 -1.86 -1.69 -1.60 -0.06 -0.02 0.25 0.32 0.47 0.52 0.58 0.67 0.73 0.75
0.5 of the way from Y to Γ: -2.20 -2.06 -2.04 -1.86 -1.73 -1.68 -0.05 -0.03 0.21 0.33 0.48 0.49 0.58 0.67 0.76 0.80
0.5 of the way from Γ to Z: -2.20 -2.06 -1.96 -1.85 -1.63 -1.57 -0.07 -0.05 0.32 0.35 0.46 0.55 0.61 0.69 0.77 0.80
0.5 of the way from R to Γ: -2.19 -2.08 -1.99 -1.89 -1.70 -1.63 -0.08 -0.02 0.24 0.37 0.53 0.58 0.60 0.68 0.70 0.77
0.5 of the way from Γ to T: -2.15 -2.05 -2.02 -1.85 -1.71 -1.64 -0.07 -0.03 0.27 0.35 0.49 0.57 0.60 0.66 0.74 0.82
0.5 of the way from U to Γ: -2.24 -2.03 -1.99 -1.89 -1.62 -1.56 -0.07 -0.05 0.31 0.37 0.52 0.55 0.59 0.69 0.74 0.76
0.5 of the way from Γ to V: -2.27 -2.05 -2.00 -1.89 -1.75 -1.68 -0.06 -0.01 0.20 0.34 0.47 0.54 0.62 0.67 0.69 0.78
The bands nearest the valence top, in eV from it, for the down spin:
Γ: -2.39 -2.33 -2.18 -2.07 -2.02 -1.85 -1.66 -1.61 0.36 0.43 0.58 0.63 0.67 0.75 0.84 0.88
X: -2.42 -2.36 -2.34 -2.04 -2.00 -1.89 -1.70 -1.59 0.42 0.50 0.57 0.60 0.72 0.78 0.79 0.86
Y: -2.31 -2.29 -2.26 -2.06 -2.00 -1.95 -1.79 -1.70 0.35 0.47 0.54 0.66 0.68 0.71 0.88 0.94
Z: -2.38 -2.24 -2.22 -2.11 -1.93 -1.83 -1.58 -1.53 0.51 0.57 0.62 0.66 0.74 0.82 0.86 0.95
R: -2.47 -2.29 -2.12 -2.09 -2.02 -1.93 -1.67 -1.64 0.50 0.56 0.62 0.66 0.78 0.81 0.89 0.90
T: -2.43 -2.36 -2.10 -2.06 -2.01 -1.99 -1.70 -1.65 0.44 0.57 0.60 0.72 0.78 0.84 0.86 0.93
U: -2.43 -2.28 -2.23 -2.00 -1.95 -1.89 -1.56 -1.53 0.50 0.63 0.67 0.67 0.68 0.81 0.83 0.96
V: -2.37 -2.30 -2.21 -2.09 -2.04 -1.95 -1.78 -1.75 0.45 0.56 0.57 0.61 0.66 0.75 0.80 0.82
0.5 of the way from Γ to X: -2.40 -2.34 -2.26 -2.06 -2.01 -1.86 -1.68 -1.60 0.40 0.44 0.59 0.63 0.69 0.76 0.81 0.87
0.5 of the way from Y to Γ: -2.37 -2.33 -2.21 -2.06 -2.04 -1.86 -1.72 -1.67 0.34 0.43 0.59 0.62 0.67 0.80 0.82 0.90
0.5 of the way from Γ to Z: -2.34 -2.31 -2.21 -2.06 -1.96 -1.85 -1.63 -1.57 0.44 0.49 0.59 0.65 0.72 0.81 0.84 0.89
0.5 of the way from R to Γ: -2.39 -2.35 -2.19 -2.08 -1.99 -1.89 -1.70 -1.63 0.39 0.48 0.63 0.72 0.73 0.74 0.82 0.88
0.5 of the way from Γ to T: -2.38 -2.36 -2.16 -2.05 -2.02 -1.85 -1.71 -1.64 0.40 0.46 0.59 0.71 0.72 0.79 0.83 0.87
0.5 of the way from U to Γ: -2.35 -2.32 -2.25 -2.03 -1.99 -1.89 -1.62 -1.56 0.43 0.52 0.63 0.65 0.73 0.81 0.81 0.86
0.5 of the way from Γ to V: -2.38 -2.32 -2.27 -2.05 -2.00 -1.90 -1.74 -1.68 0.36 0.44 0.59 0.64 0.69 0.79 0.83 0.88
The density of states per eV and atom, smeared by 0.1 eV, against the energy in eV from the valence top. An orbital's share counts only what lies in the atoms' spheres. Energies with no states are left out. Columns: total, O p, Cr d, Ag d, Ce f, up, down.
-7.4: 0.02 0.01 0.01 0.00 0.00 0.01 0.01
-7.2: 0.41 0.19 0.10 0.00 0.00 0.22 0.19
-7.0: 0.93 0.45 0.23 0.01 0.00 0.48 0.46
-6.8: 1.15 0.55 0.28 0.01 0.00 0.58 0.57
-6.6: 1.27 0.61 0.31 0.02 0.00 0.64 0.63
-6.4: 1.27 0.61 0.32 0.03 0.00 0.63 0.63
-6.2: 1.21 0.58 0.32 0.03 0.00 0.61 0.60
-6.0: 1.14 0.55 0.30 0.02 0.00 0.56 0.57
-5.8: 0.81 0.40 0.21 0.02 0.00 0.39 0.42
-5.6: 0.58 0.31 0.09 0.02 0.00 0.28 0.30
-5.4: 0.74 0.42 0.06 0.03 0.00 0.37 0.37
-5.2: 0.75 0.43 0.05 0.04 0.00 0.37 0.38
-5.0: 0.83 0.48 0.05 0.04 0.00 0.42 0.41
-4.8: 0.88 0.51 0.05 0.05 0.00 0.44 0.44
-4.6: 0.87 0.52 0.04 0.05 0.00 0.43 0.44
-4.4: 0.73 0.45 0.03 0.04 0.00 0.36 0.37
-4.2: 0.79 0.49 0.03 0.05 0.00 0.40 0.40
-4.0: 0.87 0.54 0.02 0.06 0.01 0.43 0.43
-3.8: 0.87 0.54 0.02 0.08 0.01 0.43 0.44
-3.6: 1.05 0.66 0.02 0.11 0.01 0.52 0.53
-3.4: 1.02 0.64 0.02 0.12 0.01 0.51 0.51
-3.2: 0.88 0.57 0.02 0.09 0.01 0.44 0.44
-3.0: 0.60 0.39 0.01 0.07 0.00 0.30 0.30
-2.8: 0.35 0.21 0.01 0.06 0.00 0.18 0.17
-2.6: 0.58 0.10 0.01 0.39 0.00 0.29 0.29
-2.4: 0.89 0.16 0.02 0.60 0.00 0.44 0.45
-2.2: 0.71 0.15 0.02 0.45 0.00 0.36 0.36
-2.0: 0.83 0.20 0.03 0.50 0.00 0.42 0.42
-1.8: 0.56 0.14 0.02 0.33 0.00 0.28 0.28
-1.6: 0.50 0.13 0.02 0.29 0.00 0.25 0.25
-1.4: 0.05 0.01 0.00 0.03 0.00 0.03 0.03
-0.2: 0.11 0.00 0.01 0.00 0.09 0.11 0.00
0.0: 0.30 0.01 0.02 0.00 0.25 0.30 0.00
0.2: 0.17 0.03 0.09 0.00 0.03 0.15 0.02
0.4: 0.69 0.14 0.41 0.01 0.04 0.44 0.25
0.6: 1.25 0.28 0.72 0.02 0.08 0.66 0.60
0.8: 1.07 0.25 0.59 0.02 0.09 0.43 0.64
1.0: 0.77 0.07 0.14 0.00 0.50 0.61 0.16
1.2: 0.59 0.03 0.04 0.00 0.49 0.58 0.00
1.4: 0.14 0.01 0.02 0.00 0.10 0.09 0.04
1.6: 1.11 0.06 0.15 0.00 0.80 0.58 0.53
1.8: 1.92 0.09 0.17 0.00 1.54 0.64 1.28
2.0: 1.17 0.11 0.22 0.00 0.73 0.33 0.84
2.2: 0.87 0.16 0.34 0.00 0.20 0.42 0.45
2.4: 1.03 0.23 0.45 0.00 0.14 0.52 0.51

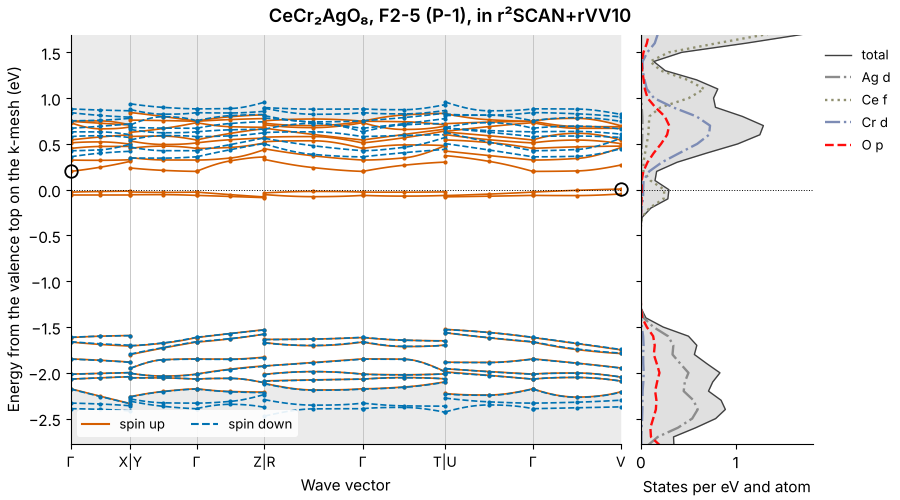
Bands and density of states of F2-5, in its cell of 24 atoms. The gap is 0.19 eV and indirect. The valence top lies at V with most weight on Ce f, and the conduction bottom at Γ with most on Cr d. Dots are calculated levels and lines join them in order of energy; only 16 bands round the valence top were kept for each spin, and any others lie in the grey areas. Rings mark the band edges.

F2-8, an ordering of polymorph F2, has 48 atoms in the cell that was calculated.
The relaxation didn't finish. Its last structure:
P1; a 8.230, b 9.538, c 9.877, α 93.9, β 113.2, γ 114.2
Ce 0.786 0.751 0.920
Ce 0.279 0.163 0.510
Ce 0.765 0.242 0.411
Ce 0.232 0.258 0.087
Cr 0.187 0.490 0.316
Cr 0.792 0.001 0.173
Cr 0.307 0.927 0.277
Cr 0.679 0.562 0.229
Cr 0.214 0.004 0.834
Cr 0.811 0.518 0.672
Cr 0.299 0.421 0.749
Cr 0.708 0.077 0.748
Ag 0.240 0.746 0.594
Ag 0.735 0.341 0.992
Ag 0.724 0.837 0.495
Ag 0.269 0.669 0.004
O 0.753 0.586 0.093
O 0.236 0.903 0.415
O 0.132 0.807 0.107
O 0.840 0.698 0.388
O 0.527 0.936 0.324
O 0.459 0.555 0.166
O 0.718 0.137 0.150
O 0.251 0.341 0.337
O 0.103 0.476 0.133
O 0.899 0.028 0.361
O 0.005 0.459 0.360
O 0.963 0.025 0.116
O 0.376 0.663 0.421
O 0.614 0.820 0.070
O 0.363 0.119 0.282
O 0.615 0.377 0.250
O 0.786 0.114 0.618
O 0.213 0.377 0.872
O 0.122 0.314 0.570
O 0.887 0.198 0.917
O 0.471 0.367 0.768
O 0.513 0.106 0.707
O 0.748 0.663 0.658
O 0.268 0.859 0.845
O 0.125 0.017 0.656
O 0.889 0.529 0.855
O 0.041 0.978 0.892
O 0.981 0.536 0.620
O 0.400 0.176 0.957
O 0.621 0.338 0.557
O 0.407 0.615 0.771
O 0.640 0.891 0.754
Ce has 9 or 10 O at 2.39–2.79 Å; Cr has 4 O at 1.61–1.70 Å; Ag has 7 or 8 O at 2.32–2.83 Å (uncounted ones from 2.93).
By those neighbours, the Ce polyhedra share edges with one another and form chains; no two Cr share an anion; the Ag polyhedra share corners and edges with one another and form isolated groups. All the bonds between cations and anions together form a three-dimensional network.
Volume 13.02 Å³/atom. Energy +9.9 meV/atom above DFT's lowest, where the learned potential had +7.6 above its own lowest of these.
On the final k-mesh, 2×2×2, the largest force is 0.155 eV/Å.
The gap is 0.15 eV, and direct to within 0.005 eV.
The valence top lies at k = (0.500, 0.000, 0.000) in the calculated cell's axes in the down spin, and is 92% Ce f and 5% Cr d. Its inverse masses along x, y and z are 0.03, 0.05 and 0.01 per electron mass.
The conduction bottom lies at k = (0.000, 0.000, 0.000) in the calculated cell's axes in the up spin, and is 59% Cr d, 20% O p and 17% Ce f. Its inverse masses along x, y and z are 0.22, 0.21 and 0.00 per electron mass.
The net moment's size is 2.10 μB for the 48 atoms, with Cr 0.00 to 0.36 and Ce -0.80 to 0.78 in the atoms' spheres.
The relaxation and the bands in r²SCAN+rVV10 took 33834 s on 60 CPU cores (Intel(R) Xeon(R) Processor).

S1, an ordered state, has 24 atoms in the cell that was calculated.
Its relaxation, from the learned potential's structure, with the volume in Å³/atom, the pressure in GPa, the largest force in eV/Å and the energy in meV/atom above the last step's:
13.471 -2.15 0.156 +1.83
13.203 -1.07 0.161 +0.07
12.942 +0.22 0.211 +0.25
13.162 -0.46 0.239 +0.17
13.185 -0.29 0.207 0.00
The relaxation didn't finish. Its last structure:
P-1; a 5.764, b 6.790, c 8.201, α 91.7, β 95.0, γ 97.9
Ce 2i 0.659 0.689 0.704
Cr 2i 0.211 0.811 0.476
Cr 2i 0.255 0.669 0.945
Ag 2i 0.188 0.153 0.832
O 2i 0.041 0.803 0.902
O 2i 0.184 0.958 0.322
O 2i 0.520 0.805 0.953
O 2i 0.774 0.439 0.881
O 2i 0.276 0.506 0.795
O 2i 0.395 0.645 0.446
O 2i 0.334 0.934 0.642
O 2i 0.048 0.298 0.488
Ce has 9 O at 2.39–2.70 Å; Cr has 4 O at 1.63–1.67 Å; Ag has 6 O at 2.31–2.67 Å.
By those neighbours, the Ce polyhedra share edges with one another and form isolated groups; no two Cr share an anion; the Ag polyhedra share edges with one another and form isolated groups. All the bonds between cations and anions together form a three-dimensional network.

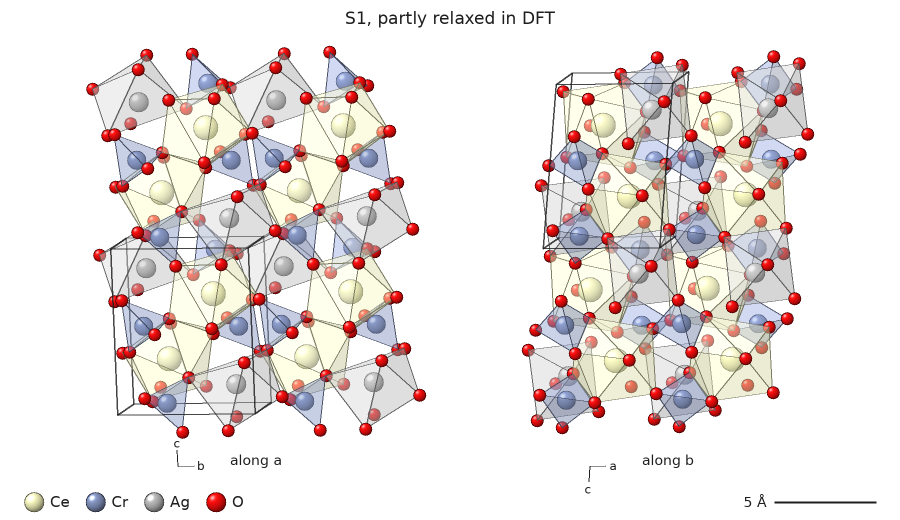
S1, partly relaxed in DFT, seen along a (left) and along b (right), with its conventional cell outlined. Polyhedra are drawn round Ce, Cr and Ag.

Volume 13.18 Å³/atom. Energy 0.0 meV/atom above DFT's lowest, where the learned potential had 0.0 above its own lowest of these.
On the final k-mesh, 4×4×3, the largest force is 0.203 eV/Å.
The gap is 0.10 eV, and the smallest direct one 0.12 eV.
The valence top lies at k = (0.250, 0.250, 0.333) in the calculated cell's axes in the up spin, and is 93% Ce f and 4% Cr d. Its inverse masses along x, y and z are 0.09, 0.08 and 0.17 per electron mass.
The conduction bottom lies at Γ in the up spin, and is 71% Cr d, 20% O p and 3% Ce f. Its inverse masses along x, y and z are 0.47, 0.07 and 0.44 per electron mass.
The net moment's size is 2.00 μB for the 24 atoms, with Cr 0.10 to 0.13 and Ce 0.75 in the atoms' spheres.
The relaxation and the bands in r²SCAN+rVV10 took 4186 s on 60 CPU cores (AMD EPYC).
The bands nearest the valence top, in eV from it, for the up spin:
Γ: -2.45 -2.44 -1.94 -1.89 -1.67 -1.65 -0.10 -0.01 0.11 0.28 0.38 0.53 0.65 0.66 0.77 0.78
X: -2.43 -2.37 -1.98 -1.83 -1.67 -1.62 -0.11 -0.03 0.23 0.23 0.43 0.52 0.53 0.76 0.80 0.82
Y: -2.46 -2.43 -2.01 -1.97 -1.66 -1.41 -0.10 -0.05 0.20 0.21 0.35 0.41 0.67 0.69 0.76 0.79
Z: -2.40 -2.31 -1.98 -1.93 -1.60 -1.52 -0.09 -0.03 0.20 0.32 0.42 0.53 0.53 0.65 0.67 0.75
R_2: -2.43 -2.29 -2.05 -1.85 -1.73 -1.60 -0.14 -0.01 0.30 0.34 0.36 0.49 0.58 0.59 0.64 0.71
T_2: -2.39 -2.35 -2.05 -1.91 -1.66 -1.57 -0.07 -0.07 0.25 0.34 0.35 0.57 0.60 0.60 0.63 0.64
U_2: -2.43 -2.35 -2.01 -1.85 -1.61 -1.56 -0.12 -0.02 0.25 0.36 0.46 0.49 0.51 0.52 0.72 0.86
V_2: -2.48 -2.40 -2.10 -1.91 -1.66 -1.41 -0.13 -0.02 0.17 0.28 0.43 0.56 0.56 0.70 0.76 0.85
0.1 of the way from Γ to X: -2.45 -2.43 -1.94 -1.88 -1.67 -1.65 -0.10 -0.01 0.11 0.27 0.38 0.53 0.65 0.66 0.77 0.78
0.2 of the way from Γ to X: -2.45 -2.42 -1.95 -1.88 -1.66 -1.65 -0.10 -0.01 0.12 0.27 0.38 0.53 0.64 0.67 0.78 0.78
0.3 of the way from Γ to X: -2.45 -2.42 -1.95 -1.87 -1.66 -1.65 -0.10 -0.02 0.13 0.27 0.39 0.52 0.63 0.68 0.78 0.79
0.4 of the way from Γ to X: -2.45 -2.41 -1.96 -1.86 -1.66 -1.65 -0.10 -0.02 0.15 0.26 0.40 0.52 0.62 0.69 0.79 0.80
0.5 of the way from Γ to X: -2.44 -2.40 -1.97 -1.85 -1.67 -1.64 -0.10 -0.02 0.16 0.26 0.40 0.51 0.60 0.71 0.79 0.80
0.6 of the way from Γ to X: -2.44 -2.39 -1.97 -1.84 -1.67 -1.63 -0.11 -0.02 0.18 0.25 0.41 0.51 0.59 0.72 0.79 0.81
0.7 of the way from Γ to X: -2.44 -2.38 -1.97 -1.84 -1.67 -1.63 -0.11 -0.03 0.20 0.25 0.42 0.51 0.57 0.74 0.80 0.81
0.8 of the way from Γ to X: -2.44 -2.37 -1.98 -1.84 -1.67 -1.62 -0.11 -0.03 0.21 0.24 0.42 0.51 0.55 0.75 0.80 0.82
0.9 of the way from Γ to X: -2.43 -2.37 -1.98 -1.84 -1.67 -1.62 -0.11 -0.03 0.22 0.24 0.43 0.51 0.54 0.76 0.80 0.82
0.1 of the way from Y to Γ: -2.46 -2.43 -2.01 -1.97 -1.66 -1.41 -0.10 -0.05 0.19 0.23 0.36 0.41 0.67 0.69 0.76 0.79
0.2 of the way from Y to Γ: -2.47 -2.43 -2.00 -1.97 -1.67 -1.42 -0.10 -0.05 0.17 0.25 0.36 0.42 0.65 0.70 0.76 0.79
0.3 of the way from Y to Γ: -2.48 -2.42 -1.99 -1.96 -1.67 -1.44 -0.10 -0.05 0.15 0.26 0.37 0.43 0.64 0.70 0.76 0.79
0.4 of the way from Y to Γ: -2.49 -2.42 -1.98 -1.95 -1.67 -1.47 -0.10 -0.04 0.14 0.27 0.38 0.45 0.63 0.71 0.76 0.79
0.5 of the way from Y to Γ: -2.50 -2.42 -1.97 -1.94 -1.68 -1.50 -0.10 -0.04 0.13 0.27 0.39 0.47 0.62 0.71 0.76 0.78
0.6 of the way from Y to Γ: -2.50 -2.42 -1.96 -1.93 -1.68 -1.53 -0.10 -0.03 0.12 0.27 0.39 0.48 0.62 0.70 0.76 0.78
0.7 of the way from Y to Γ: -2.49 -2.42 -1.95 -1.92 -1.68 -1.57 -0.10 -0.02 0.12 0.28 0.39 0.50 0.63 0.69 0.76 0.78
0.8 of the way from Y to Γ: -2.47 -2.42 -1.94 -1.90 -1.68 -1.60 -0.10 -0.02 0.11 0.28 0.39 0.52 0.64 0.68 0.77 0.78
0.9 of the way from Y to Γ: -2.46 -2.43 -1.94 -1.89 -1.67 -1.63 -0.10 -0.01 0.11 0.28 0.38 0.53 0.65 0.67 0.77 0.78
0.1 of the way from Γ to Z: -2.45 -2.43 -1.94 -1.89 -1.66 -1.65 -0.10 -0.01 0.12 0.28 0.38 0.53 0.64 0.66 0.77 0.78
0.2 of the way from Γ to Z: -2.45 -2.41 -1.94 -1.89 -1.65 -1.64 -0.10 -0.01 0.13 0.28 0.38 0.53 0.63 0.66 0.77 0.78
0.3 of the way from Γ to Z: -2.45 -2.38 -1.95 -1.89 -1.65 -1.62 -0.11 -0.01 0.15 0.28 0.38 0.53 0.61 0.66 0.77 0.78
0.4 of the way from Γ to Z: -2.44 -2.35 -1.96 -1.90 -1.65 -1.59 -0.11 -0.02 0.17 0.29 0.39 0.52 0.59 0.64 0.76 0.78
0.5 of the way from Γ to Z: -2.44 -2.33 -1.97 -1.90 -1.65 -1.56 -0.11 -0.02 0.18 0.32 0.38 0.52 0.57 0.63 0.74 0.78
0.6 of the way from Γ to Z: -2.43 -2.32 -1.97 -1.91 -1.64 -1.54 -0.10 -0.02 0.19 0.34 0.39 0.51 0.56 0.63 0.72 0.78
0.7 of the way from Γ to Z: -2.42 -2.31 -1.98 -1.92 -1.63 -1.53 -0.10 -0.03 0.19 0.34 0.40 0.51 0.54 0.63 0.70 0.77
0.8 of the way from Γ to Z: -2.41 -2.31 -1.98 -1.92 -1.61 -1.52 -0.09 -0.03 0.19 0.33 0.41 0.52 0.54 0.63 0.68 0.76
0.9 of the way from Γ to Z: -2.40 -2.31 -1.98 -1.93 -1.60 -1.52 -0.09 -0.03 0.19 0.33 0.42 0.52 0.53 0.65 0.67 0.75
0.1 of the way from R_2 to Γ: -2.44 -2.29 -2.04 -1.86 -1.73 -1.60 -0.14 -0.01 0.29 0.33 0.38 0.50 0.57 0.59 0.64 0.71
0.2 of the way from R_2 to Γ: -2.45 -2.30 -2.02 -1.88 -1.73 -1.59 -0.14 -0.01 0.27 0.32 0.39 0.53 0.56 0.59 0.64 0.73
0.3 of the way from R_2 to Γ: -2.48 -2.32 -2.00 -1.90 -1.73 -1.58 -0.13 -0.01 0.24 0.33 0.39 0.56 0.58 0.61 0.61 0.75
0.4 of the way from R_2 to Γ: -2.49 -2.33 -1.98 -1.92 -1.72 -1.57 -0.13 -0.01 0.22 0.33 0.38 0.56 0.59 0.60 0.66 0.77
0.5 of the way from R_2 to Γ: -2.50 -2.35 -1.97 -1.92 -1.72 -1.57 -0.13 -0.01 0.20 0.33 0.37 0.54 0.59 0.62 0.70 0.79
0.6 of the way from R_2 to Γ: -2.50 -2.36 -1.96 -1.91 -1.71 -1.58 -0.12 -0.01 0.18 0.32 0.37 0.51 0.60 0.64 0.74 0.80
0.7 of the way from R_2 to Γ: -2.48 -2.37 -1.96 -1.90 -1.70 -1.59 -0.11 -0.01 0.15 0.30 0.38 0.50 0.62 0.65 0.76 0.80
0.8 of the way from R_2 to Γ: -2.47 -2.39 -1.95 -1.89 -1.69 -1.61 -0.11 -0.01 0.13 0.29 0.38 0.51 0.64 0.66 0.77 0.79
0.9 of the way from R_2 to Γ: -2.46 -2.42 -1.94 -1.89 -1.68 -1.64 -0.10 -0.01 0.12 0.28 0.38 0.53 0.65 0.66 0.77 0.78
0.1 of the way from Γ to T_2: -2.45 -2.42 -1.94 -1.89 -1.68 -1.64 -0.10 -0.02 0.12 0.27 0.38 0.53 0.65 0.66 0.77 0.78
0.2 of the way from Γ to T_2: -2.46 -2.40 -1.95 -1.90 -1.68 -1.62 -0.10 -0.02 0.14 0.27 0.38 0.51 0.64 0.65 0.76 0.79
0.3 of the way from Γ to T_2: -2.46 -2.38 -1.96 -1.92 -1.69 -1.60 -0.10 -0.03 0.17 0.27 0.38 0.50 0.63 0.64 0.75 0.79
0.4 of the way from Γ to T_2: -2.46 -2.36 -1.98 -1.93 -1.69 -1.59 -0.10 -0.03 0.20 0.29 0.38 0.49 0.61 0.63 0.74 0.79
0.5 of the way from Γ to T_2: -2.46 -2.36 -2.00 -1.93 -1.69 -1.58 -0.10 -0.04 0.23 0.32 0.37 0.48 0.59 0.61 0.71 0.78
0.6 of the way from Γ to T_2: -2.44 -2.35 -2.02 -1.93 -1.68 -1.58 -0.09 -0.05 0.25 0.32 0.39 0.47 0.57 0.60 0.69 0.76
0.7 of the way from Γ to T_2: -2.43 -2.35 -2.04 -1.92 -1.68 -1.57 -0.09 -0.06 0.27 0.31 0.40 0.49 0.58 0.59 0.66 0.73
0.8 of the way from Γ to T_2: -2.41 -2.35 -2.04 -1.92 -1.67 -1.57 -0.08 -0.06 0.28 0.30 0.39 0.53 0.57 0.60 0.64 0.70
0.9 of the way from Γ to T_2: -2.40 -2.35 -2.05 -1.92 -1.67 -1.57 -0.07 -0.07 0.26 0.32 0.37 0.57 0.57 0.61 0.62 0.67
0.1 of the way from U_2 to Γ: -2.43 -2.35 -2.01 -1.85 -1.61 -1.56 -0.12 -0.02 0.25 0.36 0.46 0.50 0.51 0.53 0.72 0.86
0.2 of the way from U_2 to Γ: -2.43 -2.34 -2.00 -1.85 -1.62 -1.57 -0.12 -0.02 0.24 0.35 0.44 0.51 0.51 0.57 0.72 0.85
0.3 of the way from U_2 to Γ: -2.43 -2.34 -2.00 -1.85 -1.63 -1.57 -0.12 -0.02 0.23 0.35 0.43 0.51 0.53 0.61 0.71 0.83
0.4 of the way from U_2 to Γ: -2.44 -2.34 -2.00 -1.84 -1.64 -1.58 -0.11 -0.02 0.21 0.35 0.42 0.52 0.56 0.64 0.71 0.81
0.5 of the way from U_2 to Γ: -2.44 -2.34 -1.99 -1.85 -1.64 -1.60 -0.11 -0.02 0.19 0.34 0.41 0.52 0.58 0.65 0.72 0.80
0.6 of the way from U_2 to Γ: -2.44 -2.36 -1.98 -1.85 -1.65 -1.62 -0.11 -0.02 0.17 0.33 0.40 0.52 0.60 0.65 0.74 0.80
0.7 of the way from U_2 to Γ: -2.45 -2.38 -1.97 -1.86 -1.65 -1.64 -0.11 -0.02 0.15 0.31 0.39 0.53 0.62 0.65 0.76 0.79
0.8 of the way from U_2 to Γ: -2.45 -2.40 -1.96 -1.87 -1.65 -1.65 -0.10 -0.01 0.13 0.29 0.39 0.53 0.64 0.65 0.77 0.78
0.9 of the way from U_2 to Γ: -2.45 -2.42 -1.94 -1.88 -1.66 -1.65 -0.10 -0.01 0.12 0.28 0.38 0.53 0.65 0.66 0.77 0.78
0.1 of the way from Γ to V_2: -2.45 -2.43 -1.94 -1.89 -1.68 -1.63 -0.10 -0.02 0.12 0.27 0.38 0.53 0.65 0.66 0.77 0.78
0.2 of the way from Γ to V_2: -2.46 -2.43 -1.96 -1.88 -1.69 -1.61 -0.10 -0.02 0.13 0.27 0.39 0.53 0.64 0.67 0.76 0.79
0.3 of the way from Γ to V_2: -2.46 -2.43 -1.98 -1.89 -1.69 -1.58 -0.10 -0.03 0.15 0.26 0.40 0.52 0.62 0.68 0.75 0.79
0.4 of the way from Γ to V_2: -2.46 -2.43 -2.00 -1.89 -1.69 -1.54 -0.10 -0.04 0.17 0.26 0.41 0.53 0.60 0.70 0.74 0.79
0.5 of the way from Γ to V_2: -2.47 -2.43 -2.02 -1.89 -1.69 -1.51 -0.10 -0.04 0.20 0.24 0.41 0.53 0.59 0.72 0.73 0.80
0.6 of the way from Γ to V_2: -2.47 -2.42 -2.05 -1.90 -1.68 -1.48 -0.11 -0.04 0.22 0.23 0.41 0.54 0.58 0.72 0.73 0.81
0.7 of the way from Γ to V_2: -2.47 -2.42 -2.07 -1.90 -1.67 -1.45 -0.12 -0.03 0.20 0.25 0.41 0.54 0.58 0.71 0.75 0.82
0.8 of the way from Γ to V_2: -2.47 -2.41 -2.09 -1.91 -1.66 -1.43 -0.12 -0.02 0.19 0.27 0.42 0.55 0.57 0.70 0.76 0.83
0.9 of the way from Γ to V_2: -2.48 -2.40 -2.10 -1.91 -1.66 -1.42 -0.13 -0.02 0.17 0.28 0.43 0.55 0.57 0.70 0.76 0.84
The bands nearest the valence top, in eV from it, for the down spin:
Γ: -2.57 -2.54 -2.45 -2.44 -1.94 -1.88 -1.66 -1.65 0.36 0.42 0.57 0.66 0.80 0.85 0.89 0.96
X: -2.58 -2.57 -2.44 -2.37 -1.98 -1.83 -1.67 -1.62 0.42 0.44 0.62 0.64 0.74 0.86 0.95 0.97
Y: -2.60 -2.56 -2.46 -2.44 -2.01 -1.97 -1.67 -1.41 0.42 0.43 0.49 0.63 0.84 0.89 0.91 0.92
Z: -2.57 -2.55 -2.41 -2.31 -1.98 -1.93 -1.60 -1.52 0.39 0.49 0.62 0.67 0.68 0.80 0.88 1.03
R_2: -2.60 -2.51 -2.44 -2.29 -2.05 -1.86 -1.73 -1.61 0.41 0.56 0.56 0.72 0.72 0.79 0.84 0.93
T_2: -2.57 -2.57 -2.40 -2.36 -2.05 -1.91 -1.67 -1.58 0.39 0.53 0.53 0.77 0.79 0.81 0.88 0.88
U_2: -2.59 -2.49 -2.44 -2.35 -2.01 -1.85 -1.60 -1.57 0.41 0.53 0.61 0.62 0.69 0.72 0.92 1.10
V_2: -2.56 -2.49 -2.48 -2.40 -2.10 -1.91 -1.66 -1.43 0.41 0.48 0.58 0.74 0.77 0.86 0.92 0.96
0.1 of the way from Γ to X: -2.57 -2.54 -2.45 -2.44 -1.94 -1.88 -1.66 -1.65 0.36 0.42 0.58 0.66 0.80 0.85 0.89 0.96
0.2 of the way from Γ to X: -2.58 -2.54 -2.46 -2.43 -1.95 -1.87 -1.66 -1.65 0.37 0.42 0.58 0.65 0.80 0.85 0.90 0.96
0.3 of the way from Γ to X: -2.59 -2.54 -2.45 -2.42 -1.96 -1.86 -1.66 -1.65 0.38 0.42 0.58 0.65 0.80 0.85 0.90 0.96
0.4 of the way from Γ to X: -2.60 -2.55 -2.45 -2.41 -1.96 -1.85 -1.66 -1.65 0.39 0.43 0.59 0.64 0.79 0.85 0.91 0.96
0.5 of the way from Γ to X: -2.60 -2.55 -2.45 -2.40 -1.97 -1.84 -1.66 -1.64 0.40 0.43 0.60 0.64 0.78 0.85 0.92 0.96
0.6 of the way from Γ to X: -2.60 -2.56 -2.44 -2.39 -1.97 -1.84 -1.66 -1.64 0.41 0.43 0.61 0.63 0.77 0.86 0.93 0.96
0.7 of the way from Γ to X: -2.60 -2.56 -2.44 -2.38 -1.98 -1.83 -1.67 -1.63 0.42 0.43 0.61 0.63 0.76 0.86 0.94 0.97
0.8 of the way from Γ to X: -2.59 -2.57 -2.44 -2.38 -1.98 -1.83 -1.67 -1.63 0.42 0.44 0.62 0.64 0.75 0.86 0.94 0.97
0.9 of the way from Γ to X: -2.58 -2.57 -2.44 -2.38 -1.98 -1.83 -1.67 -1.63 0.42 0.44 0.62 0.64 0.74 0.86 0.95 0.97
0.1 of the way from Y to Γ: -2.60 -2.56 -2.47 -2.44 -2.01 -1.97 -1.67 -1.41 0.41 0.44 0.49 0.63 0.83 0.89 0.91 0.92
0.2 of the way from Y to Γ: -2.59 -2.55 -2.47 -2.43 -2.01 -1.96 -1.67 -1.43 0.40 0.44 0.50 0.64 0.82 0.89 0.91 0.93
0.3 of the way from Y to Γ: -2.58 -2.54 -2.48 -2.43 -2.00 -1.96 -1.67 -1.44 0.38 0.44 0.51 0.65 0.80 0.89 0.92 0.92
0.4 of the way from Y to Γ: -2.58 -2.53 -2.49 -2.43 -1.99 -1.95 -1.68 -1.47 0.38 0.44 0.53 0.66 0.79 0.88 0.92 0.93
0.5 of the way from Y to Γ: -2.57 -2.52 -2.50 -2.43 -1.98 -1.94 -1.68 -1.50 0.37 0.43 0.54 0.66 0.79 0.87 0.91 0.94
0.6 of the way from Y to Γ: -2.56 -2.52 -2.51 -2.43 -1.97 -1.92 -1.68 -1.53 0.36 0.43 0.56 0.66 0.79 0.86 0.91 0.95
0.7 of the way from Y to Γ: -2.55 -2.53 -2.49 -2.43 -1.96 -1.91 -1.68 -1.57 0.36 0.43 0.57 0.65 0.80 0.86 0.90 0.95
0.8 of the way from Y to Γ: -2.55 -2.55 -2.48 -2.43 -1.95 -1.90 -1.68 -1.60 0.36 0.42 0.57 0.65 0.80 0.86 0.89 0.95
0.9 of the way from Y to Γ: -2.56 -2.54 -2.46 -2.44 -1.94 -1.89 -1.67 -1.63 0.36 0.42 0.57 0.66 0.80 0.85 0.89 0.96
0.1 of the way from Γ to Z: -2.57 -2.54 -2.45 -2.43 -1.94 -1.88 -1.66 -1.65 0.36 0.42 0.58 0.66 0.80 0.85 0.89 0.96
0.2 of the way from Γ to Z: -2.56 -2.55 -2.45 -2.41 -1.95 -1.88 -1.65 -1.64 0.38 0.42 0.58 0.65 0.80 0.83 0.89 0.97
0.3 of the way from Γ to Z: -2.56 -2.56 -2.45 -2.39 -1.95 -1.89 -1.65 -1.61 0.39 0.42 0.58 0.64 0.79 0.83 0.88 0.98
0.4 of the way from Γ to Z: -2.57 -2.56 -2.45 -2.36 -1.96 -1.89 -1.65 -1.59 0.39 0.44 0.59 0.63 0.77 0.82 0.88 1.00
0.5 of the way from Γ to Z: -2.58 -2.55 -2.44 -2.34 -1.97 -1.90 -1.65 -1.56 0.39 0.47 0.59 0.63 0.74 0.82 0.88 1.01
0.6 of the way from Γ to Z: -2.58 -2.55 -2.44 -2.33 -1.97 -1.91 -1.64 -1.54 0.39 0.49 0.59 0.63 0.72 0.81 0.88 1.02
0.7 of the way from Γ to Z: -2.57 -2.55 -2.43 -2.32 -1.98 -1.91 -1.63 -1.53 0.39 0.51 0.60 0.64 0.70 0.81 0.88 1.02
0.8 of the way from Γ to Z: -2.57 -2.55 -2.42 -2.31 -1.98 -1.92 -1.61 -1.52 0.39 0.50 0.60 0.65 0.70 0.80 0.88 1.02
0.9 of the way from Γ to Z: -2.57 -2.55 -2.41 -2.31 -1.98 -1.93 -1.60 -1.52 0.39 0.49 0.61 0.66 0.69 0.80 0.88 1.03
0.1 of the way from R_2 to Γ: -2.60 -2.51 -2.44 -2.30 -2.04 -1.86 -1.73 -1.61 0.41 0.53 0.59 0.71 0.73 0.79 0.84 0.93
0.2 of the way from R_2 to Γ: -2.60 -2.50 -2.46 -2.31 -2.03 -1.88 -1.73 -1.59 0.42 0.49 0.59 0.71 0.75 0.81 0.84 0.93
0.3 of the way from R_2 to Γ: -2.60 -2.50 -2.48 -2.32 -2.00 -1.90 -1.73 -1.58 0.43 0.47 0.58 0.72 0.76 0.81 0.86 0.94
0.4 of the way from R_2 to Γ: -2.59 -2.50 -2.50 -2.34 -1.98 -1.91 -1.72 -1.58 0.43 0.47 0.55 0.73 0.77 0.79 0.89 0.95
0.5 of the way from R_2 to Γ: -2.58 -2.51 -2.50 -2.35 -1.97 -1.92 -1.71 -1.58 0.41 0.48 0.53 0.72 0.75 0.81 0.92 0.97
0.6 of the way from R_2 to Γ: -2.57 -2.51 -2.50 -2.36 -1.97 -1.91 -1.70 -1.58 0.40 0.47 0.53 0.69 0.75 0.83 0.92 0.98
0.7 of the way from R_2 to Γ: -2.58 -2.52 -2.49 -2.38 -1.96 -1.90 -1.69 -1.60 0.39 0.45 0.55 0.67 0.76 0.85 0.92 0.98
0.8 of the way from R_2 to Γ: -2.58 -2.53 -2.47 -2.40 -1.96 -1.89 -1.68 -1.61 0.38 0.43 0.56 0.65 0.77 0.85 0.91 0.97
0.9 of the way from R_2 to Γ: -2.57 -2.54 -2.46 -2.42 -1.95 -1.88 -1.67 -1.63 0.36 0.42 0.57 0.66 0.79 0.85 0.89 0.96
0.1 of the way from Γ to T_2: -2.57 -2.54 -2.46 -2.43 -1.94 -1.89 -1.67 -1.63 0.36 0.42 0.57 0.66 0.80 0.85 0.89 0.96
0.2 of the way from Γ to T_2: -2.56 -2.55 -2.46 -2.40 -1.95 -1.90 -1.68 -1.62 0.39 0.41 0.56 0.65 0.79 0.85 0.90 0.97
0.3 of the way from Γ to T_2: -2.56 -2.54 -2.46 -2.38 -1.97 -1.91 -1.69 -1.60 0.41 0.42 0.55 0.66 0.79 0.83 0.91 0.97
0.4 of the way from Γ to T_2: -2.57 -2.53 -2.46 -2.37 -1.98 -1.92 -1.69 -1.59 0.41 0.45 0.54 0.67 0.77 0.82 0.92 0.97
0.5 of the way from Γ to T_2: -2.57 -2.52 -2.46 -2.36 -2.00 -1.93 -1.69 -1.58 0.41 0.48 0.53 0.69 0.75 0.81 0.92 0.96
0.6 of the way from Γ to T_2: -2.58 -2.52 -2.45 -2.36 -2.02 -1.93 -1.69 -1.58 0.42 0.48 0.54 0.72 0.73 0.81 0.92 0.94
0.7 of the way from Γ to T_2: -2.58 -2.53 -2.43 -2.36 -2.04 -1.92 -1.68 -1.58 0.42 0.48 0.55 0.72 0.75 0.82 0.91 0.92
0.8 of the way from Γ to T_2: -2.58 -2.54 -2.42 -2.35 -2.05 -1.92 -1.68 -1.58 0.41 0.50 0.56 0.72 0.77 0.84 0.88 0.90
0.9 of the way from Γ to T_2: -2.58 -2.56 -2.40 -2.36 -2.05 -1.92 -1.67 -1.58 0.40 0.52 0.55 0.75 0.77 0.84 0.87 0.89
0.1 of the way from U_2 to Γ: -2.59 -2.49 -2.44 -2.35 -2.01 -1.85 -1.61 -1.57 0.41 0.54 0.60 0.64 0.69 0.72 0.92 1.10
0.2 of the way from U_2 to Γ: -2.60 -2.50 -2.44 -2.34 -2.01 -1.85 -1.61 -1.57 0.40 0.55 0.59 0.65 0.70 0.74 0.91 1.08
0.3 of the way from U_2 to Γ: -2.60 -2.51 -2.44 -2.34 -2.00 -1.84 -1.62 -1.57 0.40 0.54 0.59 0.65 0.72 0.75 0.91 1.06
0.4 of the way from U_2 to Γ: -2.60 -2.51 -2.44 -2.34 -2.00 -1.84 -1.63 -1.58 0.39 0.53 0.59 0.65 0.74 0.76 0.90 1.03
0.5 of the way from U_2 to Γ: -2.60 -2.52 -2.45 -2.35 -1.99 -1.84 -1.64 -1.60 0.39 0.51 0.60 0.65 0.76 0.77 0.89 1.01
0.6 of the way from U_2 to Γ: -2.59 -2.52 -2.45 -2.36 -1.98 -1.85 -1.64 -1.61 0.38 0.49 0.59 0.65 0.76 0.79 0.89 1.00
0.7 of the way from U_2 to Γ: -2.59 -2.53 -2.45 -2.38 -1.97 -1.85 -1.64 -1.63 0.38 0.46 0.59 0.65 0.77 0.82 0.88 0.98
0.8 of the way from U_2 to Γ: -2.58 -2.53 -2.45 -2.41 -1.96 -1.86 -1.65 -1.64 0.37 0.44 0.58 0.66 0.78 0.84 0.88 0.97
0.9 of the way from U_2 to Γ: -2.57 -2.54 -2.45 -2.43 -1.95 -1.88 -1.66 -1.65 0.36 0.43 0.58 0.66 0.79 0.85 0.89 0.96
0.1 of the way from Γ to V_2: -2.56 -2.54 -2.46 -2.44 -1.95 -1.88 -1.67 -1.63 0.36 0.42 0.58 0.66 0.80 0.85 0.88 0.96
0.2 of the way from Γ to V_2: -2.56 -2.53 -2.46 -2.44 -1.96 -1.88 -1.68 -1.60 0.37 0.43 0.58 0.66 0.81 0.86 0.86 0.95
0.3 of the way from Γ to V_2: -2.57 -2.52 -2.46 -2.44 -1.98 -1.88 -1.69 -1.57 0.38 0.43 0.58 0.67 0.82 0.84 0.86 0.95
0.4 of the way from Γ to V_2: -2.58 -2.51 -2.46 -2.44 -2.00 -1.88 -1.69 -1.54 0.39 0.44 0.58 0.69 0.81 0.84 0.86 0.94
0.5 of the way from Γ to V_2: -2.58 -2.50 -2.47 -2.43 -2.03 -1.89 -1.68 -1.51 0.40 0.45 0.58 0.70 0.79 0.86 0.87 0.93
0.6 of the way from Γ to V_2: -2.57 -2.50 -2.47 -2.43 -2.05 -1.89 -1.68 -1.48 0.41 0.46 0.57 0.72 0.77 0.86 0.89 0.93
0.7 of the way from Γ to V_2: -2.57 -2.50 -2.48 -2.42 -2.07 -1.90 -1.67 -1.46 0.42 0.47 0.57 0.73 0.77 0.87 0.90 0.94
0.8 of the way from Γ to V_2: -2.57 -2.50 -2.48 -2.41 -2.09 -1.90 -1.66 -1.44 0.41 0.47 0.57 0.74 0.77 0.86 0.91 0.95
0.9 of the way from Γ to V_2: -2.56 -2.49 -2.48 -2.41 -2.10 -1.91 -1.66 -1.43 0.41 0.48 0.58 0.74 0.77 0.86 0.92 0.96
The density of states per eV and atom, smeared by 0.1 eV, against the energy in eV from the valence top. An orbital's share counts only what lies in the atoms' spheres. Energies with no states are left out. Columns: total, O p, Cr d, Ag d, Ce d, Ce f, up, down.
-7.2: 0.18 0.08 0.04 0.00 0.00 0.00 0.10 0.08
-7.0: 0.78 0.36 0.20 0.00 0.01 0.00 0.41 0.37
-6.8: 1.14 0.54 0.29 0.01 0.01 0.00 0.58 0.56
-6.6: 1.30 0.62 0.33 0.02 0.02 0.00 0.66 0.64
-6.4: 1.36 0.65 0.35 0.03 0.01 0.00 0.68 0.68
-6.2: 1.31 0.63 0.34 0.03 0.01 0.00 0.66 0.65
-6.0: 1.16 0.57 0.30 0.02 0.01 0.00 0.57 0.59
-5.8: 0.88 0.44 0.22 0.02 0.00 0.00 0.42 0.46
-5.6: 0.61 0.32 0.10 0.02 0.00 0.00 0.29 0.32
-5.4: 0.64 0.36 0.06 0.02 0.01 0.00 0.32 0.32
-5.2: 0.90 0.52 0.06 0.04 0.01 0.00 0.45 0.45
-5.0: 0.94 0.55 0.06 0.04 0.01 0.00 0.47 0.47
-4.8: 0.94 0.56 0.05 0.04 0.01 0.01 0.47 0.47
-4.6: 0.77 0.46 0.03 0.04 0.01 0.01 0.38 0.39
-4.4: 0.67 0.41 0.02 0.03 0.01 0.01 0.33 0.34
-4.2: 0.66 0.40 0.02 0.04 0.01 0.01 0.33 0.33
-4.0: 0.67 0.41 0.01 0.06 0.01 0.00 0.34 0.34
-3.8: 0.84 0.52 0.02 0.08 0.01 0.01 0.42 0.42
-3.6: 1.15 0.71 0.02 0.13 0.01 0.01 0.57 0.58
-3.4: 1.14 0.71 0.02 0.12 0.01 0.01 0.57 0.57
-3.2: 1.10 0.69 0.02 0.13 0.00 0.01 0.55 0.55
-3.0: 0.76 0.49 0.01 0.09 0.00 0.00 0.39 0.37
-2.8: 0.40 0.12 0.01 0.22 0.00 0.00 0.20 0.20
-2.6: 1.23 0.22 0.02 0.83 0.00 0.00 0.61 0.62
-2.4: 0.85 0.20 0.01 0.53 0.00 0.00 0.43 0.42
-2.2: 0.19 0.05 0.00 0.11 0.00 0.00 0.10 0.10
-2.0: 0.50 0.12 0.02 0.29 0.00 0.00 0.25 0.25
-1.8: 0.41 0.10 0.02 0.23 0.00 0.00 0.20 0.20
-1.6: 0.54 0.13 0.03 0.31 0.00 0.00 0.27 0.27
-1.4: 0.15 0.04 0.01 0.08 0.00 0.00 0.07 0.07
-0.2: 0.15 0.01 0.02 0.00 0.00 0.12 0.15 0.00
0.0: 0.27 0.01 0.04 0.00 0.00 0.20 0.27 0.00
0.2: 0.31 0.05 0.17 0.00 0.00 0.04 0.28 0.03
0.4: 0.78 0.15 0.45 0.01 0.01 0.07 0.47 0.32
0.6: 1.01 0.21 0.55 0.01 0.01 0.11 0.54 0.47
0.8: 0.96 0.21 0.49 0.01 0.01 0.14 0.41 0.54
1.0: 1.03 0.12 0.23 0.01 0.01 0.60 0.74 0.29
1.2: 0.48 0.04 0.06 0.00 0.00 0.36 0.46 0.02
1.4: 0.38 0.02 0.05 0.00 0.00 0.28 0.22 0.16
1.6: 1.80 0.08 0.16 0.00 0.01 1.44 0.81 0.99
1.8: 1.54 0.08 0.14 0.00 0.01 1.23 0.33 1.21
2.0: 0.68 0.10 0.22 0.00 0.01 0.25 0.27 0.41
2.2: 0.84 0.16 0.35 0.00 0.02 0.15 0.40 0.43
2.4: 1.11 0.25 0.48 0.00 0.02 0.16 0.57 0.54
2.6: 1.54 0.38 0.68 0.01 0.02 0.20 0.77 0.77
2.8: 1.16 0.28 0.48 0.01 0.01 0.21 0.36 0.80
3.0: 0.12 0.03 0.05 0.00 0.00 0.03 0.01 0.11
3.4: 0.01 0.00 0.00 0.00 0.00 0.00 0.00 0.00
3.8: 0.03 0.00 0.00 0.00 0.00 0.00 0.01 0.01
4.0: 0.05 0.01 0.00 0.00 0.00 0.00 0.02 0.02
4.2: 0.08 0.01 0.00 0.00 0.00 0.00 0.04 0.04
4.4: 0.10 0.02 0.00 0.00 0.01 0.00 0.06 0.04
4.6: 0.20 0.03 0.01 0.00 0.04 0.00 0.13 0.07
4.8: 0.36 0.06 0.01 0.00 0.09 0.00 0.21 0.15
5.0: 0.33 0.05 0.01 0.00 0.11 0.00 0.18 0.14
5.2: 0.31 0.05 0.01 0.00 0.12 0.00 0.13 0.18
5.4: 0.20 0.03 0.01 0.00 0.08 0.00 0.05 0.15
5.6: 0.16 0.02 0.00 0.00 0.07 0.00 0.10 0.06
5.8: 0.39 0.04 0.01 0.00 0.19 0.00 0.25 0.14
6.0: 0.37 0.04 0.01 0.00 0.18 0.00 0.21 0.16
6.2: 0.35 0.04 0.01 0.00 0.16 0.00 0.15 0.20
6.4: 0.51 0.07 0.01 0.00 0.24 0.00 0.29 0.22
6.6: 0.45 0.06 0.01 0.00 0.21 0.00 0.14 0.31
6.8: 0.31 0.04 0.01 0.00 0.13 0.00 0.14 0.17
7.0: 0.28 0.04 0.00 0.00 0.11 0.00 0.13 0.14
7.2: 0.31 0.04 0.00 0.00 0.11 0.00 0.16 0.14
7.4: 0.34 0.05 0.00 0.00 0.12 0.00 0.16 0.17
7.6: 0.28 0.04 0.00 0.00 0.08 0.00 0.14 0.15
7.8: 0.27 0.04 0.00 0.00 0.07 0.00 0.13 0.14
8.0: 0.25 0.04 0.00 0.00 0.05 0.00 0.12 0.13
8.2: 0.20 0.03 0.00 0.00 0.03 0.00 0.10 0.10
8.4: 0.17 0.03 0.00 0.00 0.02 0.00 0.09 0.09
8.6: 0.20 0.03 0.00 0.00 0.01 0.00 0.10 0.10
8.8: 0.21 0.03 0.00 0.00 0.01 0.00 0.10 0.10
9.0: 0.25 0.04 0.00 0.00 0.01 0.00 0.12 0.13
9.2: 0.16 0.02 0.00 0.00 0.01 0.00 0.08 0.08
9.4: 0.16 0.02 0.00 0.00 0.00 0.00 0.08 0.08
9.6: 0.20 0.03 0.00 0.00 0.01 0.00 0.10 0.10

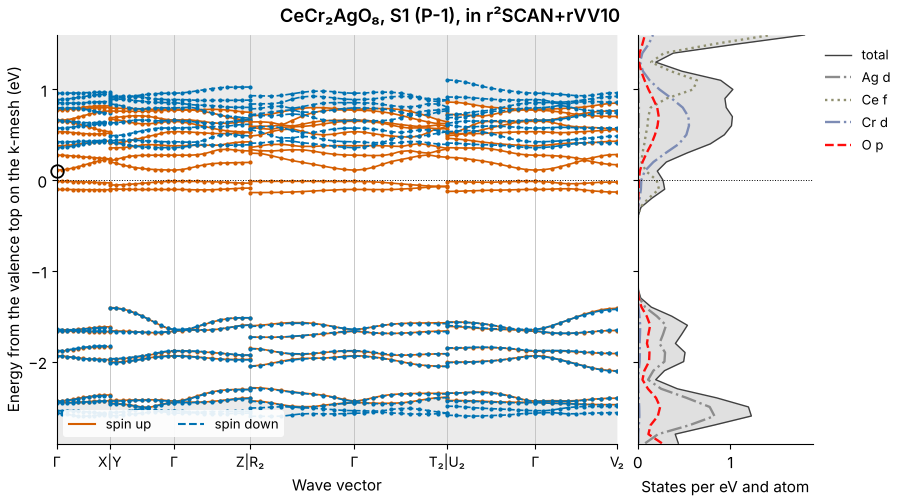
Bands and density of states of S1, in its cell of 24 atoms. The gap is 0.10 eV and indirect. The valence top lies at k = (0.25, 0.25, 0.33) in the calculated cell's axes with most weight on Ce f, and the conduction bottom at Γ with most on Cr d. Dots are calculated levels and lines join them in order of energy; only 16 bands round the valence top were kept for each spin, and any others lie in the grey areas. A ring marks the conduction bottom.

S11, an ordered state of polymorph S12, has 24 atoms in the cell that was calculated.
The relaxation didn't finish. Its last structure:
P-1; a 5.998, b 6.007, c 9.643, α 88.0, β 84.4, γ 73.2
Ce 2i 0.686 0.196 0.064
Cr 2i 0.056 0.588 0.189
Cr 2i 0.425 0.980 0.311
Ag 2i 0.783 0.355 0.444
O 2i 0.531 0.732 0.386
O 2i 0.072 0.630 0.350
O 2i 0.888 0.421 0.166
O 2i 0.168 0.108 0.379
O 2i 0.429 0.950 0.134
O 2i 0.968 0.845 0.101
O 2i 0.327 0.483 0.103
O 2i 0.603 0.149 0.310
Ce has 8 O at 2.33–2.46 Å; Cr has 4 O at 1.60–1.72 Å; Ag has 5 O at 2.27–2.53 Å.
By those neighbours, the Ce polyhedra share edges with one another and form sheets; no two Cr share an anion; the Ag polyhedra share edges with one another and form isolated groups. All the bonds between cations and anions together form a three-dimensional network.
Volume 13.79 Å³/atom. Energy +14.0 meV/atom above DFT's lowest, where the learned potential had +2.2 above its own lowest of these.
On the final k-mesh, 4×4×3, the largest force is 0.168 eV/Å.
The gap is 0.02 eV, and the smallest direct one 0.05 eV.
The valence top lies at 0.5 of the way from Y to Γ in the up spin, and is 80% Ce f, 12% Cr d and 6% O p. Its inverse masses along x, y and z are -0.22, 0.26 and 0.17 per electron mass.
The conduction bottom lies at U in the up spin, and is 41% Ce f, 40% Cr d and 15% O p. Its inverse masses along x, y and z are -0.02, 0.36 and 0.22 per electron mass.
The net moment's size is 2.00 μB for the 24 atoms, with Cr 0.04 to 0.43 and Ce 0.55 in the atoms' spheres.
The relaxation and the bands in r²SCAN+rVV10 took 11639 s on 60 CPU cores (Intel(R) Xeon(R) Processor), not counting earlier runs of it.

S12, an ordered state, has 24 atoms in the cell that was calculated.
The relaxation didn't finish. Its last structure:
P-1; a 5.999, b 6.011, c 9.640, α 84.3, β 88.1, γ 73.4
Ce 2i 0.195 0.686 0.565
Cr 2i 0.586 0.059 0.689
Cr 2i 0.977 0.428 0.812
Ag 2i 0.352 0.782 0.944
O 2i 0.104 0.173 0.884
O 2i 0.631 0.076 0.850
O 2i 0.417 0.893 0.669
O 2i 0.727 0.535 0.884
O 2i 0.952 0.427 0.635
O 2i 0.483 0.328 0.601
O 2i 0.842 0.968 0.601
O 2i 0.146 0.606 0.811
Ce has 8 O at 2.34–2.46 Å; Cr has 4 O at 1.60–1.72 Å; Ag has 5 O at 2.26–2.54 Å.
By those neighbours, the Ce polyhedra share edges with one another and form sheets; no two Cr share an anion; the Ag polyhedra share edges with one another and form isolated groups. All the bonds between cations and anions together form a three-dimensional network.
Volume 13.81 Å³/atom. Energy +13.8 meV/atom above DFT's lowest, where the learned potential had +2.2 above its own lowest of these.
On the final k-mesh, 4×4×3, the largest force is 0.067 eV/Å.
The gap is 0.03 eV, and the smallest direct one 0.06 eV.
The valence top lies at 0.5 of the way from Y to Γ in the up spin, and is 77% Ce f, 14% Cr d and 7% O p. Its inverse masses along x, y and z are 0.34, -0.15 and 0.14 per electron mass.
The conduction bottom lies at U in the up spin, and is 47% Cr d, 31% Ce f and 18% O p. Its inverse masses along x, y and z are 0.49, -0.15 and 0.21 per electron mass.
The net moment's size is 2.00 μB for the 24 atoms, with Cr 0.05 to 0.41 and Ce 0.56 in the atoms' spheres.
The relaxation and the bands in r²SCAN+rVV10 took 6902 s on 60 CPU cores (AMD EPYC).

S3, an ordered state, has 24 atoms in the cell that was calculated.
The relaxation didn't finish. Its last structure:
P-1; a 6.719, b 6.758, c 7.692, α 112.6, β 102.1, γ 95.2
Ce 2i 0.436 0.728 0.776
Cr 2i 0.940 0.708 0.733
Cr 2i 0.414 0.831 0.301
Ag 2i 0.823 0.740 0.177
O 2i 0.885 0.406 0.173
O 2i 0.505 0.577 0.220
O 2i 0.765 0.525 0.541
O 2i 0.079 0.872 0.675
O 2i 0.829 0.224 0.761
O 2i 0.500 0.112 0.891
O 2i 0.490 0.135 0.442
O 2i 0.188 0.168 0.108
Ce has 7 O at 2.14–2.43 Å; Cr has 4 or 5 O at 1.57–1.87 Å, not counting any longer bonds; Ag has 6 O at 2.25–2.51 Å.
By those neighbours, the Ce polyhedra share edges with one another and form isolated groups; the Cr polyhedra share edges with one another and form isolated groups; no two Ag share an anion. All the bonds between cations and anions together form a three-dimensional network.
Volume 12.90 Å³/atom. Energy +13.8 meV/atom above DFT's lowest, where the learned potential had +1.0 above its own lowest of these.
On the final k-mesh, 4×4×4, the largest force is 0.061 eV/Å.
The gap is 0.71 eV, and the smallest direct one 0.72 eV.
The valence top lies at U_2 in the up spin, and is 53% Cr d, 28% O p, 12% Ce f and 5% Ag d. Its inverse masses along x, y and z are 0.15, 0.03 and 0.25 per electron mass.
The conduction bottom lies at 0.5 of the way from Γ to X in the up spin, and is 90% Ce f and 7% Cr d. Its inverse masses along x, y and z are 0.06, 0.05 and 0.01 per electron mass.
The net moment's size is 2.00 μB for the 24 atoms, with O -0.12 to 0.00, Cr 0.01 to 0.99 and Ce 0.11 in the atoms' spheres.
The relaxation and the bands in r²SCAN+rVV10 took 5599 s on 60 CPU cores (Intel(R) Xeon(R) Processor).

S44, an ordered state, has 24 atoms in the cell that was calculated.
Its relaxation, from the learned potential's structure, with the volume in Å³/atom, the pressure in GPa, the largest force in eV/Å and the energy in meV/atom above the last step's:
14.110 -2.12 0.286 +2.96
13.830 -1.08 0.312 +1.77
13.643 -0.15 0.257 +1.84
13.884 0.00 0.176 +0.20
13.815 -0.09 0.156 -0.51
13.974 -1.19 0.304 -0.14
13.922 -0.81 0.137 -0.89
13.831 -0.10 0.195 -0.77
13.944 -0.26 0.181 -0.82
13.932 +0.12 0.201 0.00
The relaxation didn't finish. Its last structure:
P-1; a 6.800, b 6.988, c 7.214, α 79.1, β 83.1, γ 87.7
Ce 2i 0.326 0.684 0.834
Cr 2i 0.127 0.312 0.231
Cr 2i 0.431 0.790 0.297
Ag 2i 0.072 0.179 0.767
O 2i 0.442 0.414 0.684
O 2i 0.334 0.381 0.080
O 2i 0.999 0.147 0.156
O 2i 0.815 0.763 0.558
O 2i 0.690 0.195 0.496
O 2i 0.728 0.214 0.859
O 2i 0.040 0.506 0.777
O 2i 0.419 0.023 0.780
Ce has 8 O at 2.39–2.49 Å; Cr has 4 O at 1.60–1.70 Å; Ag has 5 O at 2.29–2.56 Å.
By those neighbours, the Ce polyhedra share edges with one another and form isolated groups; no two Cr share an anion; no two Ag share an anion. All the bonds between cations and anions together form a three-dimensional network.

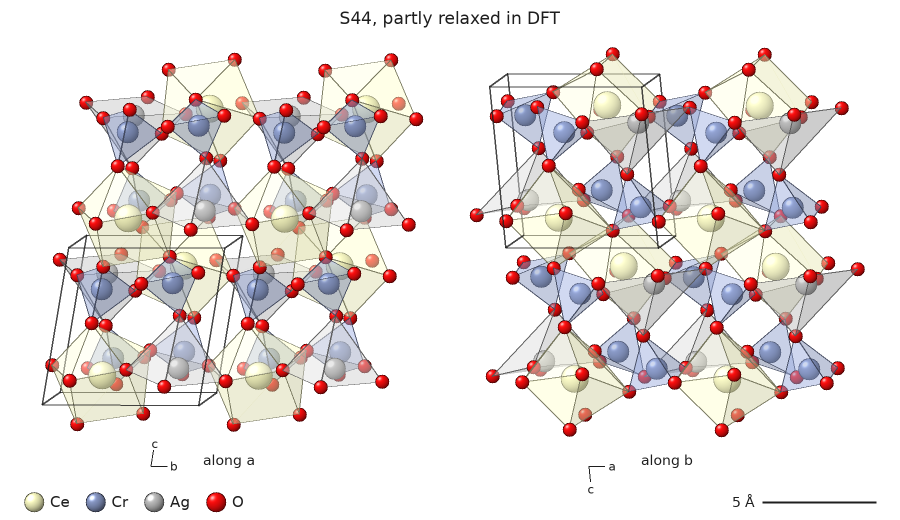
S44, partly relaxed in DFT, seen along a (left) and along b (right), with its conventional cell outlined. Polyhedra are drawn round Ce, Cr and Ag.

Volume 13.92 Å³/atom. Energy +9.6 meV/atom above DFT's lowest, where the learned potential had +5.7 above its own lowest of these.
On the final k-mesh, 4×4×4, the largest force is 0.121 eV/Å.
The gap is 0.22 eV, and the smallest direct one 0.23 eV.
The valence top lies at 0.5 of the way from Γ to T in the up spin, and is 84% Ce f, 10% Cr d and 4% O p. Its inverse masses along x, y and z are 0.18, 0.11 and 0.11 per electron mass.
The conduction bottom lies at Z in the up spin, and is 49% Cr d, 33% Ce f and 14% O p. Its inverse masses along x, y and z are 0.37, 0.30 and 0.04 per electron mass.
The net moment's size is 2.00 μB for the 24 atoms, with Cr 0.05 to 0.21 and Ce 0.72 in the atoms' spheres.
The relaxation and the bands in r²SCAN+rVV10 took 9627 s on 60 CPU cores (AMD EPYC).
The bands nearest the valence top, in eV from it, for the up spin:
Γ: -2.25 -2.16 -2.00 -1.79 -1.62 -1.38 -0.05 -0.04 0.23 0.31 0.32 0.51 0.59 0.72 0.84 0.94
X: -2.43 -2.33 -1.85 -1.78 -1.51 -1.42 -0.05 -0.04 0.33 0.34 0.38 0.49 0.61 0.67 0.69 0.78
Y: -2.22 -2.15 -1.96 -1.78 -1.48 -1.36 -0.14 -0.07 0.38 0.45 0.47 0.51 0.55 0.66 0.71 0.94
Z: -2.28 -2.23 -1.92 -1.89 -1.63 -1.51 -0.07 -0.01 0.21 0.32 0.33 0.56 0.71 0.79 0.82 0.83
R: -2.27 -2.20 -1.96 -1.78 -1.48 -1.46 -0.08 -0.01 0.36 0.38 0.47 0.56 0.59 0.63 0.74 0.92
T: -2.22 -2.21 -1.91 -1.82 -1.54 -1.47 -0.15 -0.03 0.41 0.46 0.52 0.53 0.62 0.71 0.71 0.82
U: -2.44 -2.38 -2.06 -1.92 -1.53 -1.47 -0.04 -0.03 0.30 0.36 0.45 0.49 0.50 0.64 0.74 0.89
V: -2.26 -2.20 -1.76 -1.71 -1.48 -1.40 -0.06 -0.04 0.41 0.44 0.46 0.52 0.60 0.63 0.63 0.82
0.5 of the way from Γ to X: -2.34 -2.26 -1.90 -1.79 -1.57 -1.39 -0.05 -0.04 0.27 0.31 0.35 0.54 0.58 0.67 0.76 0.90
0.5 of the way from Y to Γ: -2.23 -2.16 -1.97 -1.78 -1.55 -1.37 -0.12 -0.03 0.31 0.34 0.40 0.50 0.59 0.68 0.78 0.94
0.5 of the way from Γ to Z: -2.27 -2.19 -1.99 -1.82 -1.63 -1.45 -0.06 -0.02 0.22 0.31 0.35 0.51 0.66 0.72 0.83 0.93
0.5 of the way from R to Γ: -2.32 -2.23 -1.98 -1.81 -1.53 -1.41 -0.10 -0.02 0.33 0.38 0.48 0.49 0.56 0.63 0.72 0.93
0.5 of the way from Γ to T: -2.26 -2.18 -1.96 -1.80 -1.57 -1.44 -0.13 0.00 0.29 0.36 0.46 0.52 0.58 0.68 0.78 0.92
0.5 of the way from U to Γ: -2.36 -2.29 -2.02 -1.85 -1.58 -1.41 -0.05 -0.03 0.28 0.28 0.38 0.54 0.54 0.67 0.78 0.93
0.5 of the way from Γ to V: -2.31 -2.21 -1.86 -1.76 -1.53 -1.39 -0.09 -0.04 0.35 0.39 0.42 0.52 0.57 0.63 0.70 0.92
The bands nearest the valence top, in eV from it, for the down spin:
Γ: -2.42 -2.34 -2.25 -2.16 -1.99 -1.79 -1.61 -1.38 0.45 0.51 0.57 0.81 0.84 0.92 0.93 1.18
X: -2.54 -2.44 -2.42 -2.34 -1.86 -1.78 -1.52 -1.42 0.47 0.61 0.63 0.72 0.76 0.85 0.93 0.95
Y: -2.48 -2.29 -2.22 -2.16 -1.95 -1.78 -1.49 -1.36 0.51 0.60 0.65 0.69 0.73 0.91 1.04 1.15
Z: -2.51 -2.48 -2.28 -2.23 -1.92 -1.90 -1.61 -1.51 0.46 0.52 0.70 0.73 0.91 0.94 0.97 0.99
R: -2.46 -2.46 -2.27 -2.21 -1.96 -1.79 -1.49 -1.46 0.56 0.56 0.64 0.71 0.83 0.93 1.00 1.01
T: -2.51 -2.40 -2.22 -2.22 -1.91 -1.83 -1.54 -1.47 0.61 0.63 0.66 0.68 0.80 0.90 0.98 1.07
U: -2.52 -2.49 -2.44 -2.38 -2.05 -1.93 -1.53 -1.48 0.51 0.58 0.60 0.71 0.82 0.84 0.89 1.04
V: -2.44 -2.37 -2.26 -2.20 -1.76 -1.72 -1.48 -1.40 0.58 0.60 0.66 0.70 0.76 0.89 0.98 1.02
0.5 of the way from Γ to X: -2.46 -2.40 -2.33 -2.27 -1.90 -1.79 -1.56 -1.39 0.49 0.52 0.59 0.77 0.83 0.86 0.93 1.08
0.5 of the way from Y to Γ: -2.47 -2.32 -2.23 -2.16 -1.97 -1.78 -1.55 -1.37 0.48 0.56 0.60 0.73 0.82 0.90 0.97 1.16
0.5 of the way from Γ to Z: -2.45 -2.42 -2.27 -2.19 -1.98 -1.82 -1.62 -1.45 0.46 0.51 0.63 0.76 0.89 0.90 0.96 1.10
0.5 of the way from R to Γ: -2.47 -2.41 -2.31 -2.24 -1.98 -1.81 -1.53 -1.42 0.49 0.57 0.69 0.71 0.76 0.93 0.94 1.08
0.5 of the way from Γ to T: -2.50 -2.35 -2.25 -2.19 -1.95 -1.80 -1.56 -1.44 0.51 0.56 0.64 0.73 0.80 0.94 0.97 1.07
0.5 of the way from U to Γ: -2.47 -2.43 -2.35 -2.29 -2.02 -1.85 -1.57 -1.41 0.45 0.55 0.63 0.72 0.82 0.87 0.95 1.09
0.5 of the way from Γ to V: -2.45 -2.40 -2.30 -2.21 -1.86 -1.76 -1.53 -1.39 0.53 0.58 0.63 0.73 0.78 0.86 0.95 1.10
The density of states per eV and atom, smeared by 0.1 eV, against the energy in eV from the valence top. An orbital's share counts only what lies in the atoms' spheres. Energies with no states are left out. Columns: total, O p, Cr d, Ag d, Ce d, Ce f, up, down.
-7.2: 0.01 0.01 0.00 0.00 0.00 0.00 0.01 0.00
-7.0: 0.34 0.16 0.08 0.00 0.00 0.00 0.19 0.14
-6.8: 0.83 0.40 0.21 0.01 0.01 0.00 0.43 0.40
-6.6: 1.32 0.64 0.34 0.03 0.02 0.00 0.68 0.64
-6.4: 1.42 0.69 0.37 0.03 0.02 0.00 0.71 0.71
-6.2: 1.41 0.69 0.37 0.03 0.01 0.00 0.70 0.71
-6.0: 1.31 0.63 0.34 0.03 0.01 0.00 0.65 0.66
-5.8: 0.99 0.48 0.24 0.02 0.01 0.00 0.48 0.51
-5.6: 0.87 0.44 0.18 0.02 0.01 0.00 0.42 0.45
-5.4: 0.75 0.40 0.10 0.02 0.01 0.00 0.36 0.39
-5.2: 0.77 0.44 0.05 0.03 0.01 0.00 0.38 0.39
-5.0: 0.93 0.54 0.05 0.04 0.01 0.01 0.47 0.47
-4.8: 0.87 0.51 0.04 0.05 0.01 0.01 0.43 0.44
-4.6: 0.69 0.40 0.03 0.04 0.01 0.01 0.34 0.35
-4.4: 0.69 0.41 0.02 0.04 0.01 0.01 0.34 0.35
-4.2: 0.72 0.43 0.02 0.05 0.01 0.01 0.36 0.36
-4.0: 0.94 0.57 0.02 0.08 0.01 0.01 0.47 0.47
-3.8: 0.79 0.48 0.02 0.07 0.01 0.01 0.39 0.40
-3.6: 0.86 0.53 0.02 0.09 0.01 0.01 0.43 0.43
-3.4: 0.95 0.60 0.02 0.09 0.01 0.01 0.47 0.47
-3.2: 0.93 0.59 0.02 0.09 0.00 0.01 0.46 0.47
-3.0: 0.83 0.54 0.01 0.08 0.00 0.01 0.42 0.41
-2.8: 0.72 0.35 0.01 0.21 0.00 0.00 0.36 0.36
-2.6: 1.05 0.25 0.02 0.63 0.00 0.00 0.53 0.53
-2.4: 0.93 0.27 0.02 0.51 0.00 0.00 0.47 0.46
-2.2: 0.55 0.14 0.01 0.32 0.00 0.00 0.28 0.28
-2.0: 0.33 0.07 0.01 0.20 0.00 0.00 0.17 0.17
-1.8: 0.48 0.12 0.02 0.28 0.00 0.00 0.24 0.24
-1.6: 0.40 0.10 0.02 0.23 0.00 0.00 0.20 0.20
-1.4: 0.44 0.11 0.02 0.25 0.00 0.00 0.22 0.22
-1.2: 0.03 0.01 0.00 0.02 0.00 0.00 0.02 0.02
-0.2: 0.13 0.01 0.02 0.00 0.00 0.09 0.13 0.00
0.0: 0.28 0.01 0.04 0.00 0.00 0.21 0.28 0.00
0.2: 0.15 0.02 0.07 0.00 0.00 0.04 0.15 0.00
0.4: 0.66 0.12 0.36 0.01 0.01 0.08 0.52 0.14
0.6: 1.09 0.21 0.59 0.01 0.01 0.13 0.57 0.52
0.8: 0.93 0.18 0.44 0.01 0.01 0.20 0.41 0.52
1.0: 1.12 0.15 0.34 0.01 0.01 0.53 0.71 0.41
1.2: 0.59 0.06 0.11 0.00 0.00 0.38 0.51 0.08
1.4: 0.44 0.03 0.06 0.00 0.00 0.32 0.26 0.18
1.6: 1.86 0.08 0.17 0.00 0.01 1.49 0.77 1.09
1.8: 1.45 0.08 0.15 0.00 0.01 1.13 0.38 1.07
2.0: 0.74 0.10 0.22 0.00 0.01 0.29 0.30 0.44
2.2: 0.77 0.15 0.32 0.00 0.02 0.13 0.36 0.42
2.4: 1.05 0.22 0.46 0.00 0.02 0.15 0.52 0.53
2.6: 1.32 0.31 0.57 0.01 0.03 0.19 0.61 0.71
2.8: 1.11 0.28 0.48 0.01 0.02 0.15 0.47 0.63
3.0: 0.45 0.12 0.19 0.00 0.01 0.06 0.12 0.33
3.2: 0.02 0.01 0.01 0.00 0.00 0.00 0.00 0.02
3.6: 0.01 0.00 0.00 0.00 0.00 0.00 0.00 0.00
3.8: 0.03 0.00 0.00 0.00 0.00 0.00 0.02 0.01
4.0: 0.06 0.01 0.00 0.00 0.01 0.00 0.04 0.02
4.2: 0.11 0.01 0.00 0.00 0.03 0.00 0.07 0.04
4.4: 0.25 0.03 0.01 0.00 0.09 0.00 0.19 0.06
4.6: 0.29 0.04 0.01 0.00 0.11 0.00 0.12 0.17
4.8: 0.25 0.04 0.01 0.00 0.08 0.00 0.11 0.14
5.0: 0.22 0.04 0.01 0.00 0.05 0.00 0.07 0.15
5.2: 0.14 0.03 0.00 0.00 0.02 0.00 0.07 0.07
5.4: 0.21 0.04 0.00 0.00 0.02 0.00 0.11 0.11
5.6: 0.15 0.03 0.00 0.00 0.02 0.00 0.08 0.07
5.8: 0.23 0.03 0.00 0.00 0.08 0.00 0.14 0.09
6.0: 0.36 0.04 0.01 0.00 0.14 0.00 0.21 0.15
6.2: 0.40 0.04 0.01 0.00 0.16 0.00 0.19 0.21
6.4: 0.30 0.03 0.01 0.00 0.12 0.00 0.12 0.18

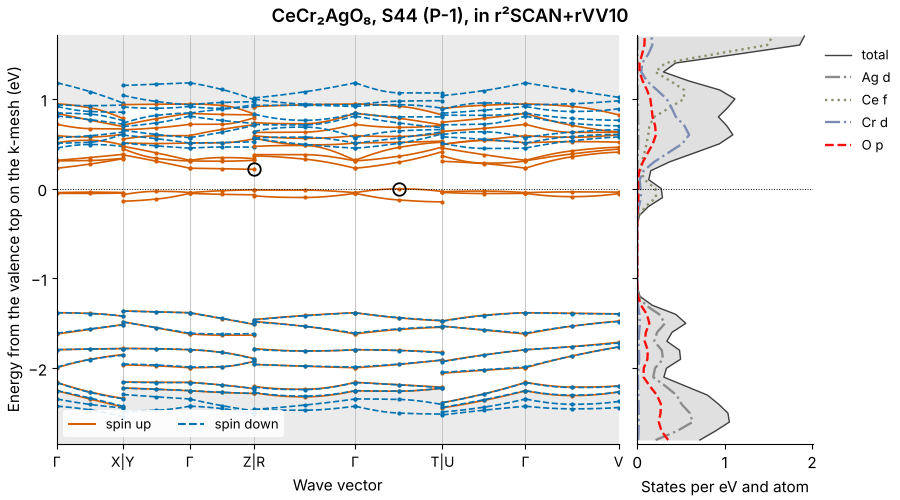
Bands and density of states of S44, in its cell of 24 atoms. The gap is 0.22 eV and indirect. The valence top lies between Γ and T with most weight on Ce f, and the conduction bottom at Z with most on Cr d. Dots are calculated levels and lines join them in order of energy; only 16 bands round the valence top were kept for each spin, and any others lie in the grey areas. Rings mark the band edges.

S46, an ordered state, has 24 atoms in the cell that was calculated.
The relaxation didn't finish. Its last structure:
C2/m; a 9.721, b 7.219, c 10.332, α 90.0, β 114.2, γ 90.0
Ce 4i 0.668 0.500 0.930
Cr 4i 0.834 0.000 0.690
Cr 4i 0.496 0.000 0.191
Ag 4h 0.500 0.741 0.500
O 8j 0.240 0.686 0.625
O 4i 0.523 0.000 0.354
O 4i 0.999 0.000 0.672
O 8j 0.381 0.180 0.104
O 4i 0.896 0.000 0.870
O 4i 0.654 0.000 0.169
Ce has 8 O at 2.34–2.50 Å; Cr has 4 O at 1.60–1.71 Å; Ag has 6 O at 2.22–2.49 Å.
By those neighbours, the Ce polyhedra share edges with one another and form sheets; no two Cr share an anion; the Ag polyhedra share edges with one another and form chains. All the bonds between cations and anions together form a three-dimensional network.
Volume 13.78 Å³/atom. Energy +9.7 meV/atom above DFT's lowest, where the learned potential had +6.1 above its own lowest of these.
On the final k-mesh, 4×4×3, the largest force is 0.063 eV/Å.
The gap is 0.05 eV, and the smallest direct one 0.12 eV.
The valence top lies at 0.5 of the way from Γ to C in the up spin, and is 81% Ce f, 11% Cr d and 6% O p. Its inverse masses along x, y and z are 0.42, 1.13 and 0.03 per electron mass.
The conduction bottom lies at k = (0.000, 0.500, 0.000) in the calculated cell's axes in the up spin, and is 56% Cr d, 21% O p and 17% Ce f. Its inverse masses along x, y and z are 0.42, -0.01 and 0.13 per electron mass.
The net moment's size is 2.00 μB for the 24 atoms, with Cr 0.06 to 0.34 and Ce 0.62 in the atoms' spheres.
The relaxation and the bands in r²SCAN+rVV10 took 5048 s on 60 CPU cores (Intel(R) Xeon(R) Processor).

S52, an ordered state of polymorph S46, has 24 atoms in the cell that was calculated.
The relaxation didn't finish. Its last structure:
C2/m; a 9.705, b 7.212, c 10.332, α 90.0, β 114.1, γ 90.0
Ce 4i 0.168 0.000 0.930
Cr 4i 0.334 0.500 0.690
Cr 4i 0.996 0.500 0.191
Ag 4h 0.500 0.742 0.500
O 8j 0.241 0.687 0.625
O 4i 0.020 0.500 0.354
O 4i 0.500 0.500 0.672
O 8j 0.882 0.680 0.104
O 4i 0.396 0.500 0.870
O 4i 0.155 0.500 0.172
Ce has 8 O at 2.35–2.49 Å; Cr has 4 O at 1.60–1.71 Å; Ag has 6 O at 2.22–2.49 Å.
By those neighbours, the Ce polyhedra share edges with one another and form sheets; no two Cr share an anion; the Ag polyhedra share edges with one another and form chains. All the bonds between cations and anions together form a three-dimensional network.
Volume 13.75 Å³/atom. Energy +9.9 meV/atom above DFT's lowest, where the learned potential had +7.1 above its own lowest of these.
On the final k-mesh, 4×4×3, the largest force is 0.115 eV/Å.
The gap is 0.06 eV, and the smallest direct one 0.13 eV.
The valence top lies at 0.5 of the way from Γ to C in the up spin, and is 80% Ce f, 12% Cr d and 7% O p. Its inverse masses along x, y and z are 0.45, 1.13 and 0.04 per electron mass.
The conduction bottom lies at V_2 in the up spin, and is 57% Cr d, 22% O p and 16% Ce f. Its inverse masses along x, y and z are 0.40, 0.00 and 0.13 per electron mass.
The net moment's size is 2.00 μB for the 24 atoms, with Cr 0.06 to 0.34 and Ce 0.62 in the atoms' spheres.
The relaxation and the bands in r²SCAN+rVV10 took 4938 s on 60 CPU cores (Intel(R) Xeon(R) Processor).

S53, an ordered state of polymorph F1, has 36 atoms in the cell that was calculated.
The relaxation didn't finish. Its last structure:
C2; a 7.186, b 11.539, c 11.352, α 90.0, β 108.1, γ 90.0
Ce 2b 0.500 0.922 0.500
Ce 4c 0.340 0.673 0.680
Cr 4c 0.670 0.173 0.337
Cr 4c 0.333 0.926 0.167
Cr 2a 0.500 0.674 0.000
Cr 2b 0.500 0.422 0.500
Ag 4c 0.830 0.926 0.159
Ag 2a 0.500 0.179 0.000
O 4c 0.333 0.009 0.052
O 4c 0.340 0.003 0.299
O 4c 0.467 0.250 0.299
O 4c 0.381 0.751 0.374
O 4c 0.669 0.093 0.223
O 4c 0.674 0.097 0.465
O 4c 0.637 0.347 0.129
O 4c 0.535 0.846 0.206
O 4c 0.303 0.753 0.960
O 4c 0.498 0.596 0.874
O 4c 0.004 0.001 0.379
O 4c 0.784 0.844 0.457
Ce has 8 O at 2.32–2.51 Å; Cr has 4 O at 1.60–1.73 Å; Ag has 8 O at 2.42–2.64 Å.
By those neighbours, the Ce polyhedra share edges with one another and form sheets; no two Cr share an anion; the Ag polyhedra share edges with one another and form sheets. All the bonds between cations and anions together form a three-dimensional network.
Volume 12.42 Å³/atom. Energy +9.7 meV/atom above DFT's lowest, where the learned potential had +7.2 above its own lowest of these.
On the final k-mesh, 4×4×2, the largest force is 0.265 eV/Å.
It is a metal, with 0.264 states per eV and atom at the Fermi level (0.263 up and 0.002 down), whose weight in the atoms' spheres is 66% Ce f, 23% Cr d and 9% O p.
The net moment's size is 3.00 μB for the 36 atoms, with Cr 0.02 to 0.72 and Ce 0.63 to 0.67 in the atoms' spheres.
The relaxation and the bands in r²SCAN+rVV10 took 9319 s on 60 CPU cores (AMD EPYC), not counting earlier runs of it.

S6, an ordered state, has 24 atoms in the cell that was calculated.
The relaxation didn't finish. Its last structure:
P-1; a 6.845, b 6.877, c 7.611, α 100.6, β 114.1, γ 98.5
Ce 2i 0.280 0.534 0.223
Cr 2i 0.270 0.076 0.274
Cr 2i 0.176 0.567 0.706
Ag 2i 0.266 0.122 0.765
O 2i 0.530 0.726 0.560
O 2i 0.404 0.445 0.778
O 2i 0.109 0.002 0.370
O 2i 0.718 0.196 0.208
O 2i 0.901 0.519 0.114
O 2i 0.366 0.881 0.210
O 2i 0.872 0.524 0.559
O 2i 0.847 0.824 0.914
Ce has 7 O at 2.15–2.41 Å; Cr has 4 or 5 O at 1.58–1.87 Å, not counting any longer bonds; Ag has 5 O at 2.25–2.66 Å.
By those neighbours, the Ce polyhedra share edges with one another and form isolated groups; the Cr polyhedra share edges with one another and form isolated groups; the Ag polyhedra share edges with one another and form isolated groups. All the bonds between cations and anions together form a three-dimensional network.
Volume 12.98 Å³/atom. Energy +9.6 meV/atom above DFT's lowest, where the learned potential had +2.0 above its own lowest of these.
On the final k-mesh, 4×4×4, the largest force is 0.048 eV/Å.
The gap is 0.79 eV, and the smallest direct one 0.82 eV.
The valence top lies at Z in the up spin, and is 46% Cr d, 24% O p, 22% Ce f and 5% Ag d. Its inverse masses along x, y and z are 0.03, 0.07 and 0.22 per electron mass.
The conduction bottom lies at Y in the up spin, and is 86% Ce f and 10% Cr d. Its inverse masses along x, y and z are 0.10, 0.10 and 0.12 per electron mass.
The net moment's size is 2.00 μB for the 24 atoms, with O -0.12 to 0.00, Cr 0.01 to 0.99 and Ce 0.11 in the atoms' spheres.
The relaxation and the bands in r²SCAN+rVV10 took 4051 s on 60 CPU cores (AMD EPYC).

S64, an ordered state, has 24 atoms in the cell that was calculated.
The relaxation didn't finish. Its last structure:
P-1; a 6.535, b 6.911, c 7.149, α 89.7, β 89.8, γ 77.4
Ce 2i 0.101 0.232 0.344
Cr 2i 0.109 0.702 0.158
Cr 2i 0.393 0.793 0.654
Ag 2i 0.397 0.277 0.858
O 2i 0.426 0.284 0.507
O 2i 0.269 0.622 0.726
O 2i 0.194 0.966 0.573
O 2i 0.068 0.290 0.009
O 2i 0.022 0.615 0.355
O 2i 0.326 0.548 0.108
O 2i 0.156 0.922 0.187
O 2i 0.519 0.879 0.821
Ce has 9 O at 2.38–2.70 Å; Cr has 4 O at 1.61–1.68 Å; Ag has 7 O at 2.39–2.70 Å.
By those neighbours, the Ce polyhedra share edges with one another and form chains; no two Cr share an anion; the Ag polyhedra share edges with one another and form chains. All the bonds between cations and anions together form a three-dimensional network.
Volume 13.13 Å³/atom. Energy +12.8 meV/atom above DFT's lowest, where the learned potential had +8.3 above its own lowest of these.
On the final k-mesh, 4×4×3, the largest force is 0.116 eV/Å.
The gap is 0.13 eV, and the smallest direct one 0.16 eV.
The valence top lies at R in the up spin, and is 92% Ce f and 5% Cr d. Its inverse masses along x, y and z are -0.01, 0.04 and 0.09 per electron mass.
The conduction bottom lies at Z in the up spin, and is 67% Cr d, 17% O p and 11% Ce f. Its inverse masses along x, y and z are 0.43, 0.22 and 0.36 per electron mass.
The net moment's size is 2.00 μB for the 24 atoms, with Cr 0.04 to 0.14 and Ce 0.78 in the atoms' spheres.
The relaxation and the bands in r²SCAN+rVV10 took 6885 s on 60 CPU cores (Intel(R) Xeon(R) Processor).

S88, an ordered state, has 24 atoms in the cell that was calculated.
The relaxation didn't finish. Its last structure:
P21212; a 7.921, b 7.958, c 5.331, α 90.0, β 90.0, γ 90.0
Ce 2a 0.000 0.000 0.403
Cr 4c 0.251 0.374 0.174
Ag 2b 0.000 0.500 0.674
O 4c 0.761 0.459 0.359
O 4c 0.925 0.216 0.717
O 4c 0.414 0.755 0.781
O 4c 0.269 0.429 0.875
Ce has 8 O at 2.35–2.47 Å; Cr has 4 O at 1.64–1.66 Å; Ag has 6 O at 2.35–2.55 Å.
By those neighbours, no two Ce share an anion; no two Cr share an anion; no two Ag share an anion. All the bonds between cations and anions together form a three-dimensional network.
Volume 14.00 Å³/atom. Energy +18.3 meV/atom above DFT's lowest, where the learned potential had +11.8 above its own lowest of these.
On the final k-mesh, 5×3×3, the largest force is 0.085 eV/Å.
The gap is 0.08 eV, and the smallest direct one 0.11 eV.
The valence top lies at 0.5 of the way from Z to U in the up spin, and is 70% Ce f, 21% Cr d and 7% O p. Its inverse masses along x, y and z are 0.23, 0.05 and 0.04 per electron mass.
The conduction bottom lies at Z in the up spin, and is 47% Ce f, 39% Cr d and 13% O p. Its inverse masses along x, y and z are 0.30, 0.15 and 0.28 per electron mass.
The net moment's size is 2.00 μB for the 24 atoms, with Cr 0.18 and Ce 0.65 in the atoms' spheres.
The relaxation and the bands in r²SCAN+rVV10 took 5890 s on 60 CPU cores (Intel(R) Xeon(R) Processor).
